# The electronic structure of TiXeO3, state by state

The nominal charges in TiXeO3 are Ti +4, Xe +2 and O -2. A search with a learned interatomic potential found its low states, of which a few were chosen to stand for the rest. The states were relaxed in DFT (VASP 6.6.1, r²SCAN+rVV10, PAW, a cutoff of 600 eV, no spin-orbit coupling and no U), keeping their symmetry. They were picked by the potential's energies, as the lowest states of the close polymorphs and of some unlike ones, so some low states are left out. The relaxations used a coarser k-mesh than the final energies and bands. Spins started parallel, so other magnetic orders weren't tried here. A structure is given by its space group, its conventional cell in Å and degrees, and one atom of each site, with its Wyckoff position and fractional coordinates. Wave vectors and meshes refer to the primitive cell that was calculated, which isn't always the one printed. An atom's neighbours are those within 1.2 times the distance of its nearest, with each distance scaled by the two atoms' covalent radii, and any within the sum of those radii.

S1, an ordered state, has 60 atoms in the cell that was calculated.
Its relaxation, from the learned potential's structure, with the volume in Å³/atom, the pressure in GPa, the largest force in eV/Å and the energy in meV/atom above the last step's:
23.226 +0.12 0.287 +0.92
22.947 +0.29 0.297 +0.75
22.872 +0.04 0.045 +0.03
22.835 0.00 0.040 0.00
Relaxed:
P1; a 7.420, b 8.969, c 20.766, α 86.7, β 83.3, γ 90.0
Ti 0.301 0.488 0.472
Ti 0.515 0.640 0.580
Ti 0.301 0.154 0.472
Ti 0.515 0.306 0.580
Ti 0.301 0.821 0.472
Ti 0.515 0.973 0.580
Ti 0.801 0.487 0.472
Ti 0.016 0.640 0.580
Ti 0.800 0.154 0.473
Ti 0.015 0.306 0.580
Ti 0.801 0.821 0.473
Ti 0.015 0.973 0.580
Xe 0.330 0.147 0.116
Xe 0.199 0.074 0.782
Xe 0.619 0.136 0.282
Xe 0.706 0.828 0.778
Xe 0.111 0.376 0.276
Xe 0.702 0.318 0.767
Xe 0.615 0.619 0.277
Xe 0.207 0.584 0.768
Xe 0.113 0.872 0.284
Xe 0.324 0.652 0.112
Xe 0.834 0.400 0.097
Xe 0.828 0.901 0.112
O 0.494 0.753 0.940
O 0.499 0.466 0.630
O 0.541 0.484 0.502
O 0.275 0.644 0.550
O 0.702 0.091 0.915
O 0.316 0.661 0.423
O 0.954 0.393 0.915
O 0.499 0.133 0.630
O 0.541 0.150 0.502
O 0.275 0.310 0.550
O 0.634 0.754 0.965
O 0.319 0.327 0.423
O 0.681 0.122 0.972
O 0.498 0.800 0.630
O 0.541 0.817 0.502
O 0.275 0.977 0.551
O 0.382 0.400 0.914
O 0.317 0.994 0.423
O 0.056 0.710 0.972
O 0.999 0.466 0.629
O 0.041 0.483 0.502
O 0.775 0.644 0.551
O 0.109 0.094 0.965
O 0.818 0.661 0.423
O 0.366 0.408 0.972
O 0.999 0.133 0.630
O 0.041 0.150 0.502
O 0.775 0.310 0.550
O 0.059 0.761 0.917
O 0.815 0.327 0.423
O 0.260 0.043 0.956
O 0.000 0.800 0.630
O 0.041 0.817 0.502
O 0.775 0.977 0.551
O 0.813 0.460 0.918
O 0.817 0.994 0.423
Ti has 6 O at 1.81–2.20 Å; O–O contacts of 1.21 Å; Ti–Ti contacts of 2.99 Å.
By those neighbours, the Ti polyhedra share corners and edges with one another and form sheets; no two Xe share an anion. All the bonds between cations and anions together form isolated groups and sheets.

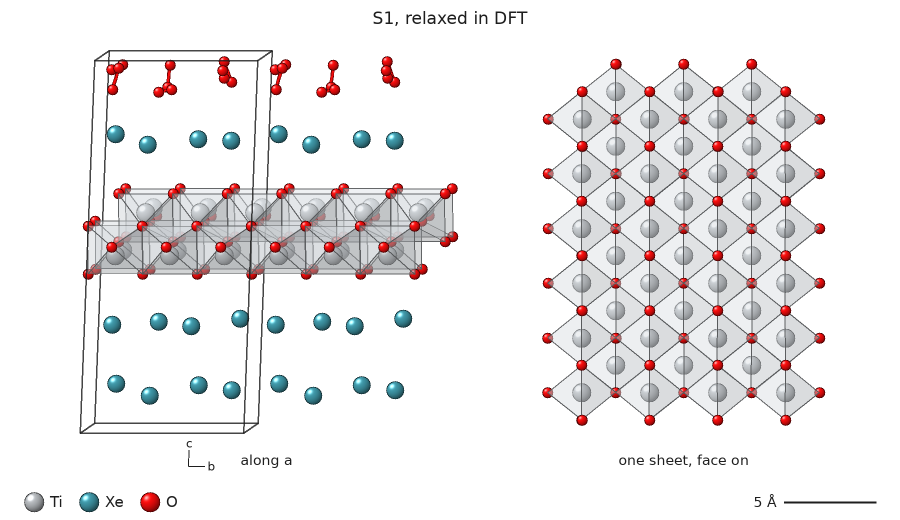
S1, relaxed in DFT, seen along a (left) and as one sheet, face on (right), with its conventional cell outlined. Polyhedra are drawn round Ti.

Volume 22.84 Å³/atom. Energy +0.2 meV/atom above DFT's lowest, where the learned potential had 0.0 above its own lowest of these.
On the final k-mesh, 3×3×1, the largest force is 0.037 eV/Å.
The gap is 2.26 eV, and the smallest direct one 2.27 eV.
The valence top lies at k = (0.333, 0.000, 0.000) in the calculated cell's axes in the up spin, and is 97% O p. Its inverse masses along x, y and z are 0.03, 0.08 and 0.00 per electron mass.
The conduction bottom lies at k = (0.000, 0.000, 0.000) in the calculated cell's axes in the up spin, and is 98% Ti d. Its inverse masses along x, y and z are 1.46, 0.16 and 0.00 per electron mass.
The net moment's size is 12.00 μB for the 60 atoms, with O 0.00 to 0.87 in the atoms' spheres.
The relaxation and the bands in r²SCAN+rVV10 took 20349 s on 16 CPU cores (AMD EPYC).
The density of states per eV and atom, smeared by 0.1 eV, against the energy in eV from the valence top. An orbital's share counts only what lies in the atoms' spheres. Energies with no states are left out. Columns: total, O p, Ti d, Xe p, up, down.
-7.6: 0.01 0.00 0.00 0.00 0.01 0.00
-7.4: 0.12 0.09 0.00 0.00 0.12 0.00
-7.2: 0.29 0.23 0.00 0.00 0.29 0.00
-7.0: 0.39 0.32 0.00 0.00 0.39 0.00
-6.8: 0.44 0.36 0.00 0.00 0.44 0.00
-6.6: 0.24 0.20 0.00 0.00 0.24 0.00
-6.4: 0.03 0.02 0.00 0.00 0.02 0.01
-6.2: 0.08 0.04 0.01 0.00 0.04 0.05
-6.0: 0.36 0.22 0.03 0.00 0.13 0.24
-5.8: 0.57 0.37 0.04 0.00 0.16 0.41
-5.6: 0.42 0.26 0.03 0.00 0.14 0.27
-5.4: 0.51 0.27 0.06 0.00 0.25 0.25
-5.2: 0.58 0.31 0.09 0.00 0.29 0.29
-5.0: 0.68 0.38 0.11 0.00 0.30 0.38
-4.8: 0.52 0.31 0.07 0.00 0.19 0.33
-4.6: 0.69 0.45 0.07 0.00 0.19 0.51
-4.4: 0.57 0.38 0.05 0.00 0.15 0.42
-4.2: 0.65 0.40 0.11 0.00 0.25 0.40
-4.0: 0.57 0.35 0.08 0.00 0.26 0.31
-3.8: 0.61 0.36 0.09 0.00 0.31 0.31
-3.6: 0.52 0.31 0.06 0.00 0.26 0.26
-3.4: 0.69 0.41 0.06 0.00 0.34 0.34
-3.2: 0.40 0.24 0.04 0.00 0.20 0.20
-3.0: 0.46 0.29 0.04 0.00 0.23 0.23
-2.8: 0.88 0.56 0.09 0.01 0.44 0.44
-2.6: 0.82 0.53 0.07 0.01 0.41 0.41
-2.4: 0.54 0.34 0.04 0.01 0.27 0.27
-2.2: 0.81 0.52 0.05 0.04 0.41 0.40
-2.0: 0.96 0.52 0.04 0.15 0.48 0.48
-1.8: 1.20 0.40 0.02 0.42 0.61 0.60
-1.6: 0.92 0.22 0.01 0.40 0.45 0.46
-1.4: 0.58 0.05 0.00 0.34 0.30 0.27
-1.2: 1.20 0.05 0.01 0.77 0.61 0.59
-1.0: 1.35 0.04 0.00 0.92 0.66 0.69
-0.8: 1.04 0.02 0.00 0.73 0.51 0.54
-0.6: 0.29 0.00 0.00 0.21 0.14 0.15
-0.4: 0.13 0.09 0.00 0.01 0.12 0.01
-0.2: 0.52 0.40 0.00 0.02 0.52 0.00
0.0: 0.35 0.28 0.00 0.01 0.35 0.00
0.2: 0.02 0.01 0.00 0.00 0.02 0.00
2.2: 0.09 0.00 0.07 0.00 0.04 0.04
2.4: 0.34 0.01 0.27 0.00 0.17 0.17
2.6: 0.48 0.02 0.38 0.00 0.24 0.24
2.8: 0.73 0.06 0.56 0.00 0.35 0.38
3.0: 1.39 0.26 0.91 0.00 0.58 0.81
3.2: 1.13 0.37 0.55 0.00 0.37 0.75
3.4: 0.78 0.32 0.33 0.00 0.23 0.55
3.6: 0.43 0.10 0.27 0.00 0.19 0.24
3.8: 0.52 0.08 0.37 0.00 0.26 0.26
4.0: 0.56 0.09 0.40 0.00 0.28 0.28
4.2: 0.40 0.07 0.28 0.00 0.20 0.20
4.4: 0.15 0.02 0.11 0.00 0.07 0.07
4.6: 0.21 0.02 0.15 0.00 0.10 0.10
4.8: 0.23 0.03 0.16 0.00 0.11 0.11
5.0: 0.31 0.04 0.22 0.00 0.16 0.16
5.2: 0.24 0.03 0.17 0.00 0.12 0.12
5.4: 0.25 0.04 0.17 0.00 0.13 0.13
5.6: 0.32 0.06 0.22 0.00 0.16 0.16
5.8: 0.63 0.12 0.42 0.00 0.32 0.32
6.0: 0.54 0.11 0.36 0.00 0.27 0.27
6.2: 0.46 0.10 0.30 0.00 0.23 0.23
6.4: 0.59 0.13 0.37 0.00 0.30 0.29
6.6: 0.16 0.03 0.09 0.00 0.08 0.08
6.8: 0.09 0.02 0.04 0.00 0.04 0.05
7.0: 0.07 0.01 0.01 0.00 0.04 0.03

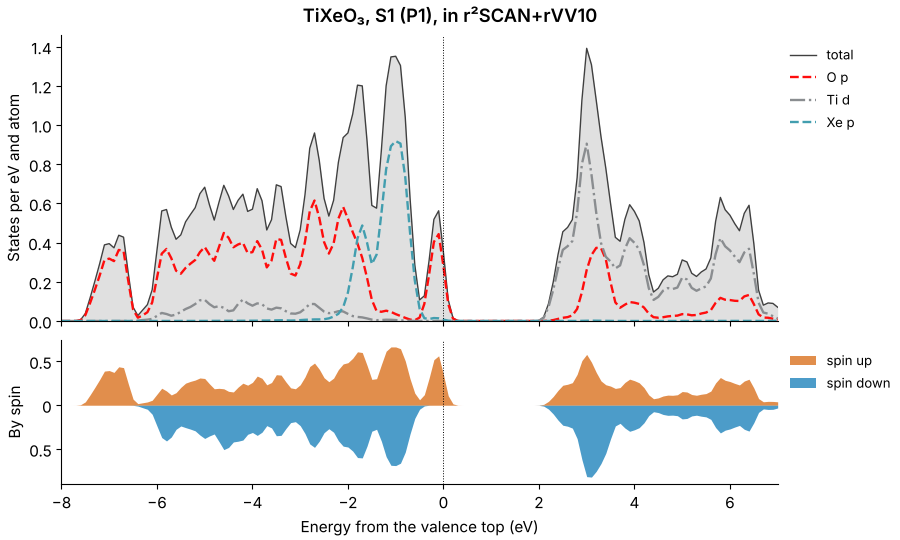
Density of states of S1, smeared by 0.1 eV. The gap on the k-mesh is 2.26 eV. The valence top has most weight on O p, and the conduction bottom on Ti d. No bands along a path were calculated for this cell of 60 atoms.

S133, an ordered state, has 60 atoms in the cell that was calculated.
Its relaxation, from the learned potential's structure, with the volume in Å³/atom, the pressure in GPa, the largest force in eV/Å and the energy in meV/atom above the last step's:
23.196 +0.12 0.284 +1.07
22.935 +0.25 0.290 +0.90
22.730 +0.09 0.059 +0.10
22.827 -0.01 0.026 +0.05
22.908 -0.05 0.042 +0.05
22.864 0.00 0.025 +0.02
22.647 +0.15 0.069 +0.06
22.756 +0.05 0.021 0.00
Relaxed:
P1; a 4.763, b 14.105, c 21.102, α 76.2, β 86.2, γ 83.0
Ti 0.256 0.309 0.551
Ti 0.588 0.476 0.551
Ti 0.773 0.847 0.443
Ti 0.440 0.681 0.443
Ti 0.590 0.975 0.551
Ti 0.923 0.142 0.552
Ti 0.107 0.514 0.443
Ti 0.774 0.347 0.444
Ti 0.922 0.643 0.550
Ti 0.256 0.809 0.551
Ti 0.440 0.180 0.444
Ti 0.107 0.013 0.444
Xe 0.486 0.676 0.748
Xe 0.935 0.528 0.920
Xe 0.670 0.897 0.090
Xe 0.615 0.164 0.741
Xe 0.056 0.418 0.747
Xe 0.014 0.291 0.249
Xe 0.321 0.737 0.977
Xe 0.114 0.033 0.908
Xe 0.847 0.571 0.126
Xe 0.051 0.165 0.081
Xe 0.554 0.033 0.251
Xe 0.540 0.282 0.913
O 0.821 0.827 0.845
O 0.129 0.836 0.234
O 0.613 0.782 0.393
O 0.594 0.736 0.521
O 0.436 0.920 0.473
O 0.415 0.375 0.601
O 0.102 0.753 0.472
O 0.082 0.208 0.602
O 0.949 0.948 0.393
O 0.928 0.903 0.522
O 0.125 0.826 0.292
O 0.623 0.883 0.821
O 0.092 0.926 0.719
O 0.305 0.523 0.261
O 0.950 0.447 0.393
O 0.928 0.403 0.522
O 0.768 0.587 0.472
O 0.748 0.041 0.602
O 0.436 0.420 0.473
O 0.417 0.874 0.601
O 0.282 0.614 0.393
O 0.260 0.570 0.521
O 0.473 0.469 0.297
O 0.229 0.994 0.697
O 0.486 0.362 0.108
O 0.647 0.704 0.257
O 0.281 0.115 0.394
O 0.261 0.069 0.522
O 0.102 0.253 0.474
O 0.080 0.708 0.601
O 0.769 0.086 0.474
O 0.744 0.543 0.601
O 0.615 0.280 0.394
O 0.594 0.236 0.522
O 0.800 0.649 0.296
O 0.438 0.409 0.053
Ti has 6 O at 1.81–2.20 Å; O–O contacts of 1.21 Å; Ti–Ti contacts of 2.99–3.00 Å.
By those neighbours, the Ti polyhedra share corners and edges with one another and form sheets; no two Xe share an anion. All the bonds between cations and anions together form isolated groups and sheets.

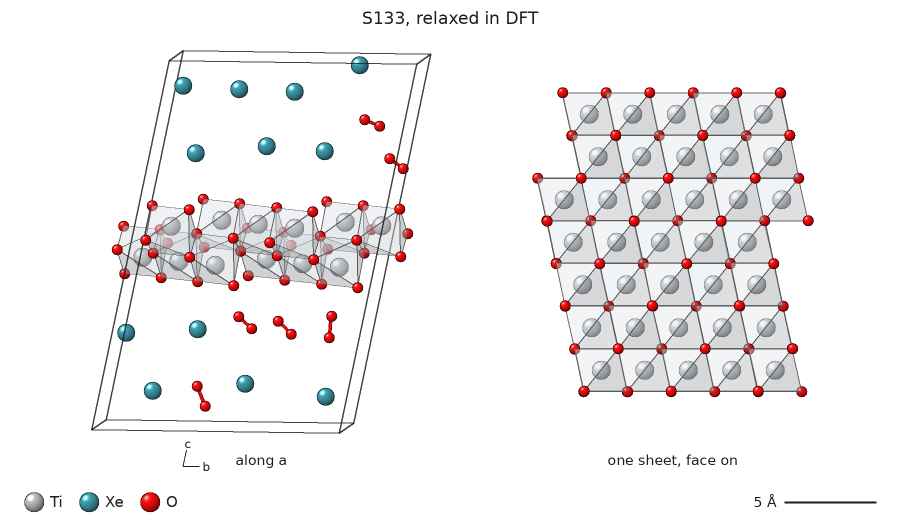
S133, relaxed in DFT, seen along a (left) and as one sheet, face on (right), with its conventional cell outlined. Polyhedra are drawn round Ti.

Volume 22.76 Å³/atom. Energy +1.1 meV/atom above DFT's lowest, where the learned potential had +4.0 above its own lowest of these.
On the final k-mesh, 5×2×1, the largest force is 0.020 eV/Å.
The gap is 2.28 eV, and direct to within 0.005 eV.
The valence top lies at k = (0.000, 0.000, 0.000) in the calculated cell's axes in the up spin, and is 98% O p. Its inverse masses along x, y and z are 0.00, 0.00 and 0.00 per electron mass.
The conduction bottom lies at k = (0.000, 0.000, 0.000) in the calculated cell's axes in the down spin, and is 96% Ti d, 2-fold degenerate or nearly so. Its inverse masses along x, y and z, as a mean over those bands, are 0.67, 0.55 and 0.00 per electron mass.
The net moment's size is 12.00 μB for the 60 atoms, with O 0.00 to 0.88 in the atoms' spheres.
The relaxation and the bands in r²SCAN+rVV10 took 23833 s on 16 CPU cores (AMD EPYC).
The density of states per eV and atom, smeared by 0.1 eV, against the energy in eV from the valence top. An orbital's share counts only what lies in the atoms' spheres. Energies with no states are left out. Columns: total, O p, Ti d, Xe p, up, down.
-7.6: 0.01 0.01 0.00 0.00 0.01 0.00
-7.4: 0.14 0.11 0.00 0.00 0.14 0.00
-7.2: 0.30 0.24 0.00 0.00 0.30 0.00
-7.0: 0.52 0.42 0.00 0.00 0.52 0.00
-6.8: 0.39 0.33 0.00 0.00 0.39 0.00
-6.6: 0.14 0.11 0.00 0.00 0.14 0.00
-6.4: 0.02 0.01 0.00 0.00 0.01 0.01
-6.2: 0.10 0.06 0.01 0.00 0.03 0.07
-6.0: 0.35 0.23 0.02 0.00 0.10 0.26
-5.8: 0.56 0.36 0.04 0.00 0.16 0.39
-5.6: 0.43 0.25 0.04 0.00 0.18 0.25
-5.4: 0.38 0.20 0.05 0.00 0.19 0.19
-5.2: 0.57 0.31 0.08 0.00 0.27 0.30
-5.0: 0.73 0.41 0.11 0.00 0.32 0.41
-4.8: 0.57 0.34 0.08 0.00 0.21 0.36
-4.6: 0.78 0.51 0.07 0.00 0.21 0.57
-4.4: 0.58 0.38 0.06 0.00 0.16 0.42
-4.2: 0.42 0.26 0.07 0.00 0.18 0.25
-4.0: 0.55 0.33 0.10 0.00 0.27 0.28
-3.8: 0.61 0.37 0.09 0.00 0.31 0.31
-3.6: 0.52 0.31 0.06 0.00 0.26 0.26
-3.4: 0.66 0.41 0.06 0.00 0.34 0.33
-3.2: 0.48 0.29 0.05 0.00 0.23 0.25
-3.0: 0.47 0.30 0.04 0.00 0.24 0.23
-2.8: 0.74 0.47 0.07 0.00 0.37 0.37
-2.6: 0.84 0.54 0.07 0.01 0.42 0.42
-2.4: 0.63 0.41 0.05 0.01 0.31 0.32
-2.2: 0.74 0.48 0.05 0.03 0.38 0.37
-2.0: 1.08 0.53 0.04 0.21 0.55 0.54
-1.8: 1.26 0.48 0.03 0.38 0.63 0.63
-1.6: 0.98 0.26 0.01 0.41 0.49 0.49
-1.4: 0.83 0.07 0.00 0.49 0.42 0.41
-1.2: 0.96 0.03 0.00 0.63 0.48 0.48
-1.0: 1.24 0.03 0.00 0.85 0.62 0.62
-0.8: 1.01 0.02 0.00 0.71 0.49 0.52
-0.6: 0.38 0.01 0.00 0.27 0.19 0.19
-0.4: 0.19 0.12 0.00 0.03 0.18 0.01
-0.2: 0.46 0.36 0.00 0.01 0.46 0.00
0.0: 0.35 0.28 0.00 0.01 0.35 0.00
0.2: 0.02 0.01 0.00 0.00 0.02 0.00
2.2: 0.06 0.00 0.05 0.00 0.03 0.03
2.4: 0.31 0.01 0.24 0.00 0.15 0.16
2.6: 0.48 0.03 0.38 0.00 0.24 0.25
2.8: 0.77 0.11 0.53 0.00 0.33 0.43
3.0: 1.29 0.21 0.88 0.00 0.57 0.72
3.2: 1.15 0.38 0.56 0.00 0.38 0.77
3.4: 0.80 0.29 0.37 0.00 0.26 0.54
3.6: 0.48 0.10 0.31 0.00 0.22 0.26
3.8: 0.45 0.07 0.32 0.00 0.23 0.23
4.0: 0.57 0.10 0.41 0.00 0.29 0.28
4.2: 0.45 0.08 0.32 0.00 0.22 0.23
4.4: 0.17 0.02 0.12 0.00 0.09 0.09
4.6: 0.21 0.02 0.15 0.00 0.11 0.11
4.8: 0.19 0.02 0.14 0.00 0.10 0.09
5.0: 0.28 0.03 0.20 0.00 0.14 0.14
5.2: 0.27 0.03 0.19 0.00 0.14 0.14
5.4: 0.23 0.03 0.16 0.00 0.12 0.12
5.6: 0.33 0.06 0.22 0.00 0.17 0.16
5.8: 0.54 0.10 0.37 0.00 0.27 0.27
6.0: 0.58 0.12 0.38 0.00 0.29 0.29
6.2: 0.50 0.11 0.33 0.00 0.25 0.25
6.4: 0.52 0.12 0.33 0.00 0.26 0.26
6.6: 0.26 0.06 0.15 0.00 0.13 0.13

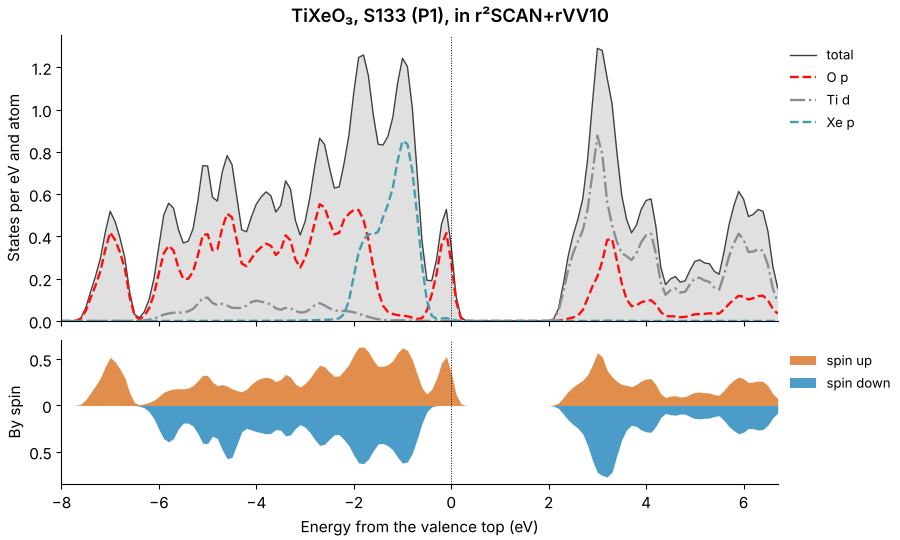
Density of states of S133, smeared by 0.1 eV. The gap on the k-mesh is 2.28 eV. The valence top has most weight on O p, and the conduction bottom on Ti d. No bands along a path were calculated for this cell of 60 atoms.

S15, an ordered state, has 60 atoms in the cell that was calculated.
Relaxed:
P1; a 7.418, b 8.965, c 21.386, α 98.3, β 92.4, γ 90.0
Ti 0.854 0.116 0.451
Ti 0.117 0.985 0.555
Ti 0.854 0.449 0.451
Ti 0.117 0.319 0.555
Ti 0.855 0.783 0.451
Ti 0.117 0.652 0.555
Ti 0.355 0.116 0.451
Ti 0.617 0.986 0.555
Ti 0.354 0.449 0.451
Ti 0.617 0.319 0.555
Ti 0.354 0.783 0.451
Ti 0.617 0.652 0.555
Xe 0.577 0.502 0.262
Xe 0.385 0.548 0.746
Xe 0.733 0.687 0.103
Xe 0.891 0.302 0.744
Xe 0.588 0.017 0.266
Xe 0.394 0.047 0.739
Xe 0.087 0.754 0.265
Xe 0.740 0.599 0.907
Xe 0.241 0.964 0.102
Xe 0.884 0.792 0.743
Xe 0.078 0.267 0.259
Xe 0.247 0.877 0.905
O 0.483 0.214 0.002
O 0.123 0.169 0.604
O 0.608 0.126 0.479
O 0.863 0.976 0.527
O 0.737 0.027 0.897
O 0.849 0.933 0.402
O 0.706 0.238 0.126
O 0.120 0.502 0.604
O 0.608 0.460 0.479
O 0.863 0.309 0.527
O 0.493 0.350 0.004
O 0.847 0.266 0.402
O 0.717 0.153 0.884
O 0.123 0.836 0.604
O 0.608 0.792 0.479
O 0.864 0.643 0.527
O 0.761 0.115 0.104
O 0.850 0.599 0.402
O 0.932 0.327 0.011
O 0.622 0.169 0.604
O 0.108 0.126 0.479
O 0.363 0.976 0.527
O 0.268 0.315 0.878
O 0.349 0.933 0.402
O 0.238 0.541 0.108
O 0.625 0.502 0.604
O 0.108 0.459 0.479
O 0.364 0.309 0.527
O 0.040 0.229 0.994
O 0.350 0.266 0.402
O 0.211 0.437 0.900
O 0.622 0.836 0.604
O 0.108 0.793 0.480
O 0.363 0.642 0.527
O 0.246 0.412 0.118
O 0.347 0.599 0.402
Ti has 6 O at 1.81–2.20 Å; O–O contacts of 1.21 Å; Ti–Ti contacts of 2.99 Å.
By those neighbours, the Ti polyhedra share corners and edges with one another and form sheets; no two Xe share an anion. All the bonds between cations and anions together form isolated groups and sheets.
Volume 23.43 Å³/atom. Energy +2.3 meV/atom above DFT's lowest, where the learned potential had +1.7 above its own lowest of these.
On the final k-mesh, 3×3×1, the largest force is 0.025 eV/Å.
The gap is 2.26 eV, and direct.
The valence top lies at k = (0.000, 0.000, 0.000) in the calculated cell's axes in the up spin, and is 97% O p. Its inverse masses along x, y and z are 0.06, 0.04 and 0.00 per electron mass.
The conduction bottom lies at k = (0.000, 0.000, 0.000) in the calculated cell's axes in the up spin, and is 98% Ti d. Its inverse masses along x, y and z are 1.47, 0.16 and 0.00 per electron mass.
The net moment's size is 12.00 μB for the 60 atoms, with O 0.00 to 0.87 in the atoms' spheres.
The relaxation and the bands in r²SCAN+rVV10 took 41227 s on 16 CPU cores (AMD EPYC), not counting earlier runs of it.

S18, an ordered state, has 60 atoms in the cell that was calculated.
Relaxed:
P1; a 7.418, b 8.966, c 21.288, α 98.1, β 92.3, γ 90.0
Ti 0.673 0.669 0.555
Ti 0.911 0.467 0.450
Ti 0.673 0.002 0.555
Ti 0.911 0.800 0.450
Ti 0.673 0.335 0.555
Ti 0.911 0.134 0.450
Ti 0.173 0.669 0.555
Ti 0.411 0.467 0.450
Ti 0.173 0.002 0.555
Ti 0.411 0.800 0.450
Ti 0.173 0.335 0.555
Ti 0.411 0.133 0.450
Xe 0.950 0.304 0.748
Xe 0.638 0.676 0.263
Xe 0.794 0.605 0.913
Xe 0.978 0.590 0.100
Xe 0.941 0.789 0.741
Xe 0.641 0.161 0.261
Xe 0.444 0.552 0.747
Xe 0.137 0.416 0.268
Xe 0.290 0.884 0.906
Xe 0.138 0.923 0.255
Xe 0.444 0.052 0.738
Xe 0.483 0.852 0.091
O 0.612 0.180 0.008
O 0.906 0.617 0.401
O 0.920 0.659 0.526
O 0.664 0.476 0.479
O 0.968 0.041 0.093
O 0.681 0.518 0.604
O 0.750 0.132 0.877
O 0.904 0.951 0.401
O 0.920 0.992 0.526
O 0.664 0.810 0.479
O 0.631 0.314 0.006
O 0.678 0.852 0.604
O 0.930 0.167 0.117
O 0.906 0.284 0.401
O 0.920 0.325 0.526
O 0.664 0.143 0.479
O 0.785 0.007 0.888
O 0.679 0.185 0.604
O 0.180 0.246 0.006
O 0.405 0.617 0.401
O 0.420 0.659 0.526
O 0.164 0.477 0.479
O 0.393 0.292 0.129
O 0.177 0.518 0.604
O 0.369 0.324 0.885
O 0.407 0.951 0.401
O 0.420 0.992 0.526
O 0.164 0.810 0.479
O 0.040 0.247 0.975
O 0.179 0.852 0.604
O 0.434 0.422 0.128
O 0.405 0.284 0.401
O 0.420 0.326 0.526
O 0.164 0.143 0.479
O 0.296 0.442 0.903
O 0.179 0.185 0.604
Ti has 6 O at 1.81–2.20 Å; O–O contacts of 1.21 Å; Ti–Ti contacts of 2.99 Å.
By those neighbours, the Ti polyhedra share corners and edges with one another and form sheets; no two Xe share an anion. All the bonds between cations and anions together form isolated groups and sheets.
Volume 23.34 Å³/atom. Energy +2.2 meV/atom above DFT's lowest, where the learned potential had +1.8 above its own lowest of these.
On the final k-mesh, 3×3×1, the largest force is 0.019 eV/Å.
The gap is 2.16 eV, and direct.
The valence top lies at k = (0.000, 0.000, 0.000) in the calculated cell's axes in the up spin, and is 97% O p. Its inverse masses along x, y and z are 0.03, 0.01 and 0.00 per electron mass.
The conduction bottom lies at k = (0.000, 0.000, 0.000) in the calculated cell's axes in the up spin, and is 98% Ti d. Its inverse masses along x, y and z are 1.47, 0.16 and 0.00 per electron mass.
The net moment's size is 12.00 μB for the 60 atoms, with O 0.00 to 0.87 in the atoms' spheres.
The relaxation and the bands in r²SCAN+rVV10 took 21279 s on 16 CPU cores (AMD EPYC), not counting earlier runs of it.

S2, an ordered state, has 60 atoms in the cell that was calculated.
Its relaxation, from the learned potential's structure, with the volume in Å³/atom, the pressure in GPa, the largest force in eV/Å and the energy in meV/atom above the last step's:
23.265 +0.14 0.288 +1.31
22.990 +0.30 0.294 +1.13
22.825 +0.09 0.051 +0.42
22.909 -0.04 0.068 +0.38
22.918 -0.04 0.097 +0.32
22.785 +0.04 0.114 +0.27
22.737 +0.02 0.170 +0.23
22.670 -0.03 0.386 +0.16
22.698 0.00 0.105 +0.09
22.732 +0.01 0.129 +0.05
22.779 -0.01 0.220 +0.03
22.806 +0.02 0.046 +0.02
22.806 +0.01 0.047 +0.02
22.541 +0.19 0.070 +0.13
22.783 +0.01 0.016 0.00
Relaxed:
P1; a 7.423, b 8.971, c 20.717, α 86.3, β 83.2, γ 90.0
Ti 0.338 0.476 0.475
Ti 0.552 0.627 0.582
Ti 0.338 0.142 0.475
Ti 0.553 0.293 0.582
Ti 0.338 0.809 0.475
Ti 0.553 0.960 0.582
Ti 0.838 0.476 0.475
Ti 0.053 0.627 0.582
Ti 0.838 0.142 0.475
Ti 0.052 0.293 0.582
Ti 0.838 0.809 0.475
Ti 0.053 0.960 0.582
Xe 0.047 0.160 0.115
Xe 0.241 0.050 0.781
Xe 0.650 0.138 0.284
Xe 0.739 0.811 0.780
Xe 0.653 0.624 0.279
Xe 0.742 0.299 0.771
Xe 0.552 0.906 0.114
Xe 0.236 0.568 0.771
Xe 0.149 0.875 0.284
Xe 0.050 0.659 0.107
Xe 0.154 0.390 0.279
Xe 0.546 0.408 0.105
O 0.392 0.721 0.915
O 0.536 0.453 0.632
O 0.578 0.472 0.504
O 0.312 0.631 0.553
O 0.553 0.065 0.915
O 0.353 0.650 0.425
O 0.808 0.389 0.942
O 0.537 0.119 0.632
O 0.578 0.138 0.504
O 0.312 0.297 0.553
O 0.398 0.745 0.972
O 0.356 0.316 0.425
O 0.527 0.119 0.967
O 0.535 0.786 0.632
O 0.578 0.804 0.504
O 0.312 0.964 0.553
O 0.267 0.350 0.918
O 0.354 0.983 0.425
O 0.962 0.713 0.927
O 0.036 0.453 0.632
O 0.078 0.471 0.504
O 0.812 0.631 0.553
O 0.984 0.083 0.943
O 0.856 0.650 0.425
O 0.235 0.399 0.971
O 0.035 0.119 0.632
O 0.078 0.138 0.504
O 0.812 0.298 0.553
O 0.828 0.758 0.959
O 0.853 0.316 0.425
O 0.114 0.015 0.958
O 0.037 0.786 0.632
O 0.078 0.805 0.504
O 0.812 0.964 0.553
O 0.678 0.456 0.926
O 0.854 0.983 0.425
Ti has 6 O at 1.81–2.20 Å; O–O contacts of 1.21 Å; Ti–Ti contacts of 2.99 Å.
By those neighbours, the Ti polyhedra share corners and edges with one another and form sheets; no two Xe share an anion. All the bonds between cations and anions together form isolated groups and sheets.

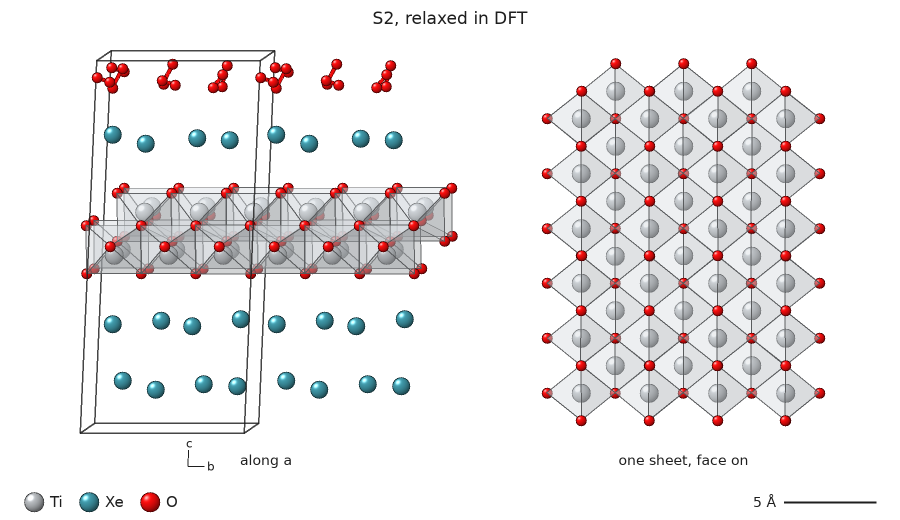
S2, relaxed in DFT, seen along a (left) and as one sheet, face on (right), with its conventional cell outlined. Polyhedra are drawn round Ti.

Volume 22.78 Å³/atom. Energy +0.2 meV/atom above DFT's lowest, where the learned potential had 0.0 above its own lowest of these.
On the final k-mesh, 3×3×1, the largest force is 0.017 eV/Å.
The gap is 2.21 eV, and the smallest direct one 2.23 eV.
The valence top lies at k = (0.000, 0.333, 0.000) in the calculated cell's axes in the up spin, and is 97% O p. Its inverse masses along x, y and z are 0.09, 0.05 and 0.00 per electron mass.
The conduction bottom lies at k = (0.000, 0.000, 0.000) in the calculated cell's axes in the up spin, and is 98% Ti d. Its inverse masses along x, y and z are 1.46, 0.16 and 0.00 per electron mass.
The net moment's size is 12.00 μB for the 60 atoms, with O 0.00 to 0.87 in the atoms' spheres.
The relaxation and the bands in r²SCAN+rVV10 took 22493 s on 16 CPU cores (AMD EPYC), not counting earlier runs of it.
The density of states per eV and atom, smeared by 0.1 eV, against the energy in eV from the valence top. An orbital's share counts only what lies in the atoms' spheres. Energies with no states are left out. Columns: total, O p, Ti d, Xe p, up, down.
-7.6: 0.03 0.02 0.00 0.00 0.03 0.00
-7.4: 0.15 0.11 0.00 0.00 0.15 0.00
-7.2: 0.32 0.25 0.00 0.00 0.32 0.00
-7.0: 0.34 0.27 0.00 0.00 0.34 0.00
-6.8: 0.44 0.37 0.00 0.00 0.44 0.00
-6.6: 0.21 0.18 0.00 0.00 0.21 0.00
-6.4: 0.04 0.02 0.00 0.00 0.02 0.02
-6.2: 0.10 0.06 0.01 0.00 0.04 0.06
-6.0: 0.46 0.28 0.03 0.00 0.16 0.30
-5.8: 0.51 0.34 0.03 0.00 0.13 0.37
-5.6: 0.44 0.26 0.04 0.00 0.17 0.27
-5.4: 0.53 0.28 0.07 0.00 0.26 0.26
-5.2: 0.62 0.34 0.09 0.00 0.30 0.32
-5.0: 0.65 0.36 0.10 0.00 0.29 0.36
-4.8: 0.55 0.34 0.07 0.00 0.19 0.36
-4.6: 0.64 0.42 0.06 0.00 0.18 0.46
-4.4: 0.55 0.36 0.07 0.00 0.17 0.39
-4.2: 0.63 0.39 0.10 0.00 0.24 0.39
-4.0: 0.64 0.40 0.08 0.00 0.29 0.35
-3.8: 0.55 0.32 0.08 0.00 0.27 0.27
-3.6: 0.59 0.36 0.06 0.00 0.30 0.30
-3.4: 0.63 0.38 0.06 0.00 0.31 0.31
-3.2: 0.37 0.23 0.04 0.00 0.19 0.19
-3.0: 0.53 0.33 0.05 0.01 0.26 0.26
-2.8: 0.95 0.60 0.09 0.01 0.47 0.47
-2.6: 0.74 0.47 0.06 0.01 0.37 0.37
-2.4: 0.55 0.35 0.04 0.02 0.27 0.27
-2.2: 0.88 0.56 0.05 0.05 0.44 0.44
-2.0: 0.98 0.49 0.03 0.19 0.49 0.48
-1.8: 1.24 0.37 0.02 0.47 0.62 0.61
-1.6: 0.76 0.17 0.01 0.34 0.37 0.38
-1.4: 0.66 0.04 0.00 0.40 0.35 0.31
-1.2: 1.27 0.05 0.01 0.83 0.64 0.63
-1.0: 1.37 0.03 0.00 0.94 0.68 0.69
-0.8: 0.88 0.01 0.00 0.63 0.43 0.46
-0.6: 0.21 0.01 0.00 0.14 0.11 0.10
-0.4: 0.17 0.13 0.00 0.01 0.17 0.00
-0.2: 0.52 0.41 0.00 0.01 0.52 0.00
0.0: 0.29 0.23 0.00 0.01 0.29 0.00
0.2: 0.01 0.01 0.00 0.00 0.01 0.00
2.0: 0.01 0.00 0.00 0.00 0.00 0.00
2.2: 0.13 0.00 0.11 0.00 0.07 0.07
2.4: 0.40 0.01 0.32 0.00 0.20 0.20
2.6: 0.48 0.02 0.38 0.00 0.24 0.24
2.8: 0.89 0.10 0.65 0.00 0.41 0.48
3.0: 1.32 0.25 0.86 0.00 0.56 0.77
3.2: 1.09 0.41 0.48 0.00 0.33 0.76
3.4: 0.72 0.27 0.32 0.00 0.23 0.49
3.6: 0.41 0.08 0.27 0.00 0.19 0.22
3.8: 0.57 0.09 0.40 0.00 0.28 0.28
4.0: 0.54 0.09 0.39 0.00 0.27 0.27
4.2: 0.32 0.06 0.23 0.00 0.16 0.16
4.4: 0.14 0.02 0.10 0.00 0.07 0.07
4.6: 0.22 0.02 0.16 0.00 0.11 0.11
4.8: 0.22 0.03 0.16 0.00 0.11 0.11
5.0: 0.32 0.04 0.23 0.00 0.16 0.16
5.2: 0.23 0.03 0.16 0.00 0.12 0.12
5.4: 0.26 0.04 0.17 0.00 0.13 0.13
5.6: 0.39 0.07 0.26 0.00 0.19 0.19
5.8: 0.62 0.12 0.41 0.00 0.31 0.31
6.0: 0.53 0.11 0.35 0.00 0.27 0.27
6.2: 0.48 0.11 0.31 0.00 0.24 0.24
6.4: 0.53 0.12 0.33 0.00 0.27 0.27

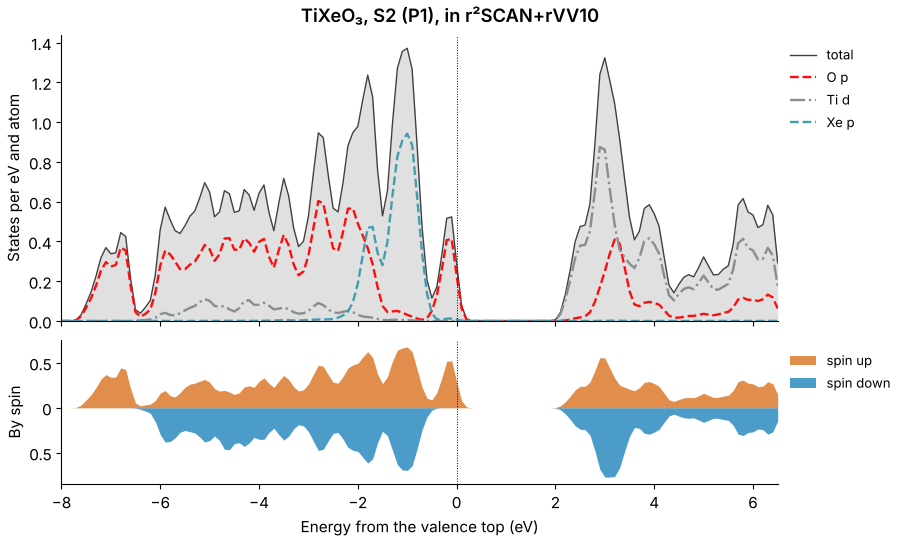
Density of states of S2, smeared by 0.1 eV. The gap on the k-mesh is 2.21 eV. The valence top has most weight on O p, and the conduction bottom on Ti d. No bands along a path were calculated for this cell of 60 atoms.

S27, an ordered state, has 60 atoms in the cell that was calculated.
Relaxed:
P1; a 7.423, b 8.968, c 21.577, α 82.0, β 82.1, γ 90.0
Ti 0.392 0.167 0.536
Ti 0.684 0.035 0.432
Ti 0.392 0.501 0.536
Ti 0.684 0.369 0.432
Ti 0.392 0.834 0.536
Ti 0.684 0.702 0.432
Ti 0.892 0.167 0.536
Ti 0.184 0.035 0.432
Ti 0.892 0.501 0.536
Ti 0.184 0.369 0.432
Ti 0.892 0.834 0.536
Ti 0.184 0.702 0.432
Xe 0.347 0.821 0.888
Xe 0.007 0.838 0.246
Xe 0.566 0.596 0.731
Xe 0.008 0.351 0.242
Xe 0.569 0.105 0.717
Xe 0.067 0.848 0.723
Xe 0.846 0.564 0.899
Xe 0.510 0.095 0.253
Xe 0.838 0.067 0.882
Xe 0.513 0.610 0.230
Xe 0.072 0.368 0.722
Xe 0.158 0.657 0.075
O 0.728 0.461 0.079
O 0.703 0.218 0.383
O 0.654 0.177 0.507
O 0.423 0.026 0.460
O 0.285 0.363 0.873
O 0.373 0.984 0.585
O 0.108 0.154 0.999
O 0.704 0.552 0.383
O 0.654 0.510 0.507
O 0.423 0.359 0.460
O 0.681 0.342 0.111
O 0.374 0.318 0.584
O 0.353 0.248 0.860
O 0.703 0.885 0.383
O 0.654 0.843 0.508
O 0.423 0.692 0.460
O 0.524 0.259 0.992
O 0.371 0.651 0.585
O 0.334 0.025 0.109
O 0.204 0.218 0.383
O 0.154 0.177 0.508
O 0.923 0.026 0.460
O 0.738 0.965 0.057
O 0.872 0.984 0.584
O 0.434 0.369 0.000
O 0.203 0.551 0.383
O 0.154 0.510 0.507
O 0.923 0.359 0.460
O 0.253 0.139 0.119
O 0.872 0.318 0.584
O 0.787 0.974 0.107
O 0.204 0.885 0.383
O 0.154 0.843 0.508
O 0.923 0.692 0.460
O 0.013 0.258 0.011
O 0.874 0.651 0.585
Ti has 6 O at 1.81–2.20 Å; O–O contacts of 1.21 Å; Ti–Ti contacts of 2.99 Å.
By those neighbours, the Ti polyhedra share corners and edges with one another and form sheets; no two Xe share an anion. All the bonds between cations and anions together form isolated groups and sheets.
Volume 23.48 Å³/atom. Energy +2.9 meV/atom above DFT's lowest, where the learned potential had +2.0 above its own lowest of these.
On the final k-mesh, 3×3×1, the largest force is 0.017 eV/Å.
The gap is 2.21 eV, and direct to within 0.005 eV.
The valence top lies at k = (-0.333, 0.333, 0.000) in the calculated cell's axes in the up spin, and is 97% O p. Its inverse masses along x, y and z are 0.03, 0.02 and 0.00 per electron mass.
The conduction bottom lies at k = (0.000, 0.000, 0.000) in the calculated cell's axes in the up spin, and is 98% Ti d. Its inverse masses along x, y and z are 1.46, 0.16 and 0.00 per electron mass.
The net moment's size is 12.00 μB for the 60 atoms, with O 0.00 to 0.87 in the atoms' spheres.
The relaxation and the bands in r²SCAN+rVV10 took 19530 s on 16 CPU cores (AMD EPYC), not counting earlier runs of it.

S3, an ordered state, has 60 atoms in the cell that was calculated.
Its relaxation, from the learned potential's structure, with the volume in Å³/atom, the pressure in GPa, the largest force in eV/Å and the energy in meV/atom above the last step's:
23.332 +0.09 0.281 +1.00
23.060 +0.25 0.295 +0.83
22.848 +0.10 0.043 +0.05
22.886 -0.02 0.025 0.00
Relaxed:
P1; a 7.421, b 8.974, c 20.911, α 99.1, β 92.9, γ 90.0
Ti 0.354 0.112 0.450
Ti 0.120 0.984 0.557
Ti 0.354 0.445 0.450
Ti 0.120 0.318 0.557
Ti 0.355 0.778 0.450
Ti 0.120 0.651 0.557
Ti 0.855 0.112 0.450
Ti 0.620 0.984 0.557
Ti 0.854 0.445 0.450
Ti 0.620 0.318 0.557
Ti 0.854 0.778 0.450
Ti 0.620 0.651 0.557
Xe 0.076 0.493 0.255
Xe 0.399 0.572 0.753
Xe 0.219 0.666 0.085
Xe 0.899 0.322 0.749
Xe 0.079 0.005 0.258
Xe 0.398 0.060 0.746
Xe 0.577 0.749 0.259
Xe 0.759 0.604 0.924
Xe 0.730 0.957 0.085
Xe 0.896 0.808 0.751
Xe 0.576 0.251 0.256
Xe 0.246 0.895 0.921
O 0.488 0.223 0.003
O 0.127 0.169 0.607
O 0.109 0.122 0.479
O 0.365 0.974 0.527
O 0.743 0.028 0.908
O 0.347 0.927 0.400
O 0.241 0.227 0.118
O 0.124 0.503 0.607
O 0.108 0.456 0.479
O 0.365 0.307 0.528
O 0.484 0.358 0.005
O 0.346 0.260 0.400
O 0.727 0.143 0.885
O 0.127 0.836 0.606
O 0.109 0.789 0.479
O 0.366 0.640 0.528
O 0.226 0.094 0.097
O 0.349 0.593 0.400
O 0.921 0.280 0.019
O 0.627 0.169 0.606
O 0.608 0.123 0.479
O 0.866 0.974 0.528
O 0.269 0.344 0.880
O 0.847 0.927 0.400
O 0.744 0.552 0.104
O 0.629 0.503 0.607
O 0.609 0.455 0.479
O 0.866 0.307 0.527
O 0.050 0.269 0.986
O 0.849 0.260 0.400
O 0.234 0.472 0.902
O 0.626 0.836 0.607
O 0.609 0.789 0.479
O 0.865 0.641 0.527
O 0.711 0.440 0.126
O 0.845 0.593 0.400
Ti has 6 O at 1.81–2.20 Å; O–O contacts of 1.21 Å; Ti–Ti contacts of 2.99 Å.
By those neighbours, the Ti polyhedra share corners and edges with one another and form sheets; no two Xe share an anion. All the bonds between cations and anions together form isolated groups and sheets.

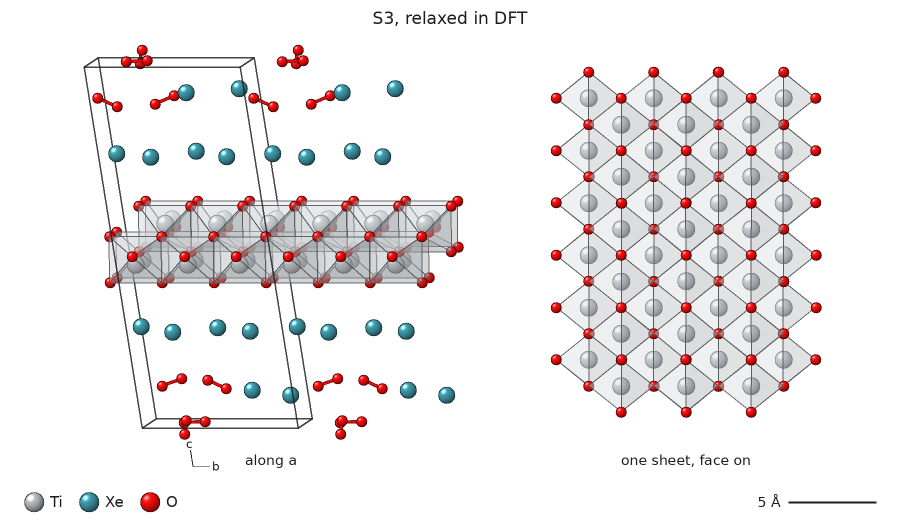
S3, relaxed in DFT, seen along a (left) and as one sheet, face on (right), with its conventional cell outlined. Polyhedra are drawn round Ti.

Volume 22.89 Å³/atom. Energy +0.1 meV/atom above DFT's lowest, where the learned potential had +1.1 above its own lowest of these.
On the final k-mesh, 3×3×1, the largest force is 0.029 eV/Å.
The gap is 2.26 eV, and direct to within 0.005 eV.
The valence top lies at k = (0.000, 0.333, 0.000) in the calculated cell's axes in the up spin, and is 95% O p and 3% Xe p. Its inverse masses along x, y and z are 0.14, 0.00 and 0.00 per electron mass.
The conduction bottom lies at k = (0.000, 0.000, 0.000) in the calculated cell's axes in the up spin, and is 98% Ti d. Its inverse masses along x, y and z are 1.46, 0.16 and 0.00 per electron mass.
The net moment's size is 12.00 μB for the 60 atoms, with O 0.00 to 0.87 in the atoms' spheres.
The relaxation and the bands in r²SCAN+rVV10 took 21388 s on 16 CPU cores (AMD EPYC).
The density of states per eV and atom, smeared by 0.1 eV, against the energy in eV from the valence top. An orbital's share counts only what lies in the atoms' spheres. Energies with no states are left out. Columns: total, O p, Ti d, Xe p, up, down.
-7.6: 0.01 0.00 0.00 0.00 0.01 0.00
-7.4: 0.12 0.10 0.00 0.00 0.12 0.00
-7.2: 0.26 0.21 0.00 0.00 0.26 0.00
-7.0: 0.30 0.24 0.00 0.00 0.30 0.00
-6.8: 0.47 0.39 0.00 0.00 0.47 0.00
-6.6: 0.32 0.27 0.00 0.00 0.32 0.00
-6.4: 0.05 0.03 0.00 0.00 0.04 0.01
-6.2: 0.08 0.04 0.01 0.00 0.04 0.04
-6.0: 0.33 0.20 0.03 0.00 0.12 0.21
-5.8: 0.56 0.36 0.04 0.00 0.16 0.40
-5.6: 0.45 0.28 0.03 0.00 0.14 0.31
-5.4: 0.51 0.27 0.06 0.00 0.25 0.26
-5.2: 0.57 0.31 0.09 0.00 0.29 0.29
-5.0: 0.68 0.38 0.11 0.00 0.31 0.38
-4.8: 0.57 0.35 0.07 0.00 0.19 0.38
-4.6: 0.54 0.34 0.07 0.00 0.19 0.35
-4.4: 0.57 0.38 0.05 0.00 0.15 0.42
-4.2: 0.72 0.46 0.11 0.00 0.25 0.47
-4.0: 0.59 0.37 0.08 0.00 0.26 0.33
-3.8: 0.62 0.37 0.09 0.00 0.31 0.31
-3.6: 0.51 0.31 0.06 0.00 0.26 0.26
-3.4: 0.69 0.42 0.06 0.00 0.34 0.34
-3.2: 0.40 0.24 0.04 0.00 0.20 0.20
-3.0: 0.46 0.29 0.04 0.00 0.23 0.23
-2.8: 0.88 0.56 0.09 0.01 0.44 0.44
-2.6: 0.82 0.53 0.07 0.01 0.41 0.41
-2.4: 0.53 0.34 0.04 0.01 0.27 0.27
-2.2: 0.80 0.52 0.05 0.03 0.40 0.40
-2.0: 0.88 0.53 0.04 0.09 0.44 0.44
-1.8: 1.01 0.40 0.02 0.30 0.52 0.50
-1.6: 1.03 0.22 0.01 0.48 0.53 0.50
-1.4: 0.88 0.07 0.01 0.52 0.44 0.45
-1.2: 1.05 0.04 0.00 0.68 0.54 0.50
-1.0: 1.49 0.04 0.01 1.01 0.73 0.76
-0.8: 0.97 0.02 0.00 0.68 0.46 0.50
-0.6: 0.27 0.00 0.00 0.19 0.13 0.14
-0.4: 0.04 0.03 0.00 0.01 0.04 0.01
-0.2: 0.45 0.35 0.00 0.01 0.45 0.00
0.0: 0.49 0.39 0.00 0.01 0.49 0.00
0.2: 0.02 0.02 0.00 0.00 0.02 0.00
2.2: 0.09 0.00 0.07 0.00 0.04 0.04
2.4: 0.34 0.01 0.27 0.00 0.17 0.17
2.6: 0.48 0.02 0.38 0.00 0.24 0.24
2.8: 0.71 0.04 0.56 0.00 0.35 0.36
3.0: 1.28 0.18 0.90 0.00 0.58 0.70
3.2: 1.22 0.45 0.55 0.00 0.37 0.85
3.4: 0.84 0.35 0.33 0.00 0.23 0.60
3.6: 0.41 0.08 0.27 0.00 0.19 0.22
3.8: 0.52 0.08 0.37 0.00 0.26 0.26
4.0: 0.56 0.09 0.40 0.00 0.28 0.28
4.2: 0.40 0.07 0.28 0.00 0.20 0.20
4.4: 0.15 0.02 0.11 0.00 0.07 0.07
4.6: 0.21 0.02 0.16 0.00 0.11 0.11
4.8: 0.23 0.03 0.16 0.00 0.11 0.11
5.0: 0.31 0.04 0.22 0.00 0.16 0.16
5.2: 0.24 0.03 0.17 0.00 0.12 0.12
5.4: 0.25 0.04 0.17 0.00 0.12 0.12
5.6: 0.32 0.06 0.22 0.00 0.16 0.16
5.8: 0.63 0.12 0.42 0.00 0.32 0.32
6.0: 0.54 0.11 0.36 0.00 0.27 0.27
6.2: 0.46 0.10 0.30 0.00 0.23 0.23
6.4: 0.59 0.13 0.37 0.00 0.29 0.29
6.6: 0.16 0.04 0.10 0.00 0.09 0.08

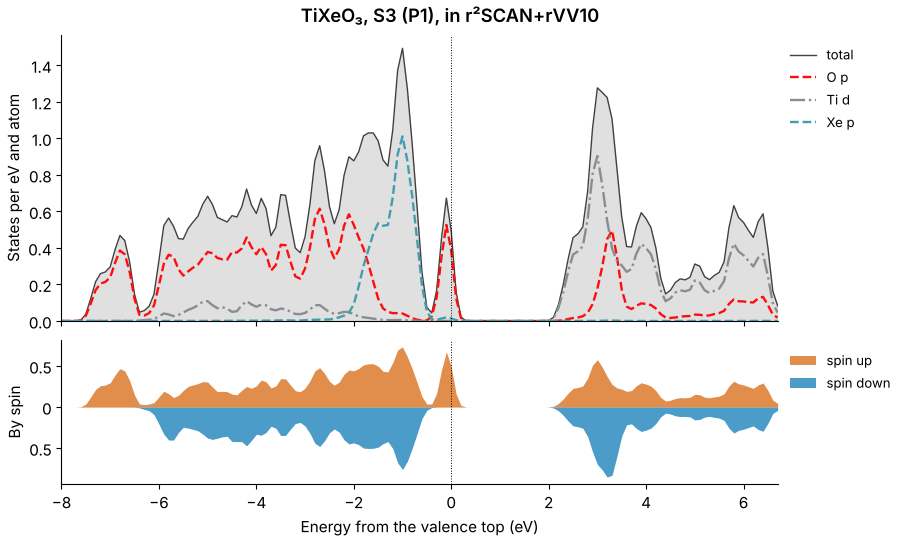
Density of states of S3, smeared by 0.1 eV. The gap on the k-mesh is 2.26 eV. The valence top has most weight on O p, and the conduction bottom on Ti d. No bands along a path were calculated for this cell of 60 atoms.

S326, an ordered state, has 30 atoms in the cell that was calculated.
Relaxed:
P1; a 4.760, b 7.057, c 22.746, α 92.3, β 91.2, γ 96.8
Ti 0.597 0.065 0.537
Ti 0.084 0.051 0.440
Ti 0.930 0.731 0.537
Ti 0.418 0.718 0.440
Ti 0.263 0.398 0.537
Ti 0.751 0.384 0.440
Xe 0.847 0.378 0.722
Xe 0.193 0.377 0.250
Xe 0.858 0.947 0.859
Xe 0.733 0.867 0.277
Xe 0.322 0.884 0.705
Xe 0.238 0.873 0.125
O 0.353 0.740 0.970
O 0.246 0.878 0.395
O 0.260 0.894 0.511
O 0.421 0.221 0.467
O 0.630 0.409 0.110
O 0.434 0.237 0.583
O 0.627 0.485 0.063
O 0.578 0.544 0.395
O 0.593 0.561 0.511
O 0.755 0.888 0.467
O 0.041 0.201 0.014
O 0.771 0.905 0.583
O 0.820 0.097 0.015
O 0.914 0.212 0.395
O 0.926 0.228 0.511
O 0.087 0.555 0.467
O 0.139 0.631 0.974
O 0.101 0.570 0.582
Ti has 6 O at 1.81–2.20 Å; O–O contacts of 1.21 Å; Ti–Ti contacts of 2.99 Å.
By those neighbours, the Ti polyhedra share corners and edges with one another and form sheets; no two Xe share an anion. All the bonds between cations and anions together form isolated groups and sheets.
Volume 25.26 Å³/atom. Energy +10.0 meV/atom above DFT's lowest, where the learned potential had +7.5 above its own lowest of these.
On the final k-mesh, 5×4×1, the largest force is 0.037 eV/Å.
The gap is 2.22 eV, and the smallest direct one 2.27 eV.
The valence top lies at R_2 in the up spin, and is 98% O p. Its inverse masses along x, y and z are 0.07, 0.03 and 0.00 per electron mass.
The conduction bottom lies at Γ in the up spin, and is 98% Ti d. Its inverse masses along x, y and z are 0.94, 0.68 and 0.00 per electron mass.
The net moment's size is 6.00 μB for the 30 atoms, with O 0.00 to 0.87 in the atoms' spheres.
The relaxation and the bands in r²SCAN+rVV10 took 9920 s on 16 CPU cores (AMD EPYC).

S36, an ordered state, has 60 atoms in the cell that was calculated.
Relaxed:
P1; a 7.422, b 8.968, c 21.432, α 88.2, β 85.4, γ 89.9
Ti 0.128 0.863 0.451
Ti 0.855 0.022 0.555
Ti 0.129 0.529 0.451
Ti 0.855 0.689 0.554
Ti 0.128 0.196 0.451
Ti 0.855 0.355 0.554
Ti 0.629 0.863 0.451
Ti 0.355 0.022 0.554
Ti 0.629 0.530 0.451
Ti 0.355 0.689 0.554
Ti 0.629 0.196 0.451
Ti 0.355 0.355 0.554
Xe 0.420 0.553 0.271
Xe 0.565 0.599 0.739
Xe 0.632 0.811 0.103
Xe 0.062 0.844 0.746
Xe 0.417 0.056 0.262
Xe 0.555 0.077 0.741
Xe 0.921 0.293 0.262
Xe 0.685 0.814 0.906
Xe 0.136 0.561 0.103
Xe 0.060 0.335 0.737
Xe 0.924 0.818 0.264
Xe 0.193 0.554 0.902
O 0.769 0.453 0.002
O 0.842 0.851 0.603
O 0.372 0.861 0.479
O 0.111 0.024 0.526
O 0.647 0.335 0.872
O 0.137 0.033 0.403
O 0.650 0.234 0.128
O 0.845 0.518 0.602
O 0.372 0.528 0.479
O 0.111 0.691 0.526
O 0.863 0.344 0.004
O 0.140 0.700 0.403
O 0.753 0.233 0.876
O 0.844 0.185 0.602
O 0.372 0.194 0.479
O 0.111 0.357 0.526
O 0.562 0.347 0.131
O 0.141 0.367 0.403
O 0.472 0.142 0.998
O 0.345 0.852 0.602
O 0.872 0.861 0.480
O 0.611 0.024 0.526
O 0.171 0.108 0.889
O 0.642 0.033 0.403
O 0.160 0.023 0.109
O 0.342 0.518 0.602
O 0.872 0.527 0.479
O 0.611 0.690 0.526
O 0.386 0.256 0.003
O 0.640 0.700 0.403
O 0.094 0.063 0.937
O 0.343 0.185 0.602
O 0.872 0.194 0.479
O 0.611 0.357 0.526
O 0.039 0.105 0.096
O 0.639 0.367 0.403
Ti has 6 O at 1.81–2.20 Å; O–O contacts of 1.21 Å; Ti–Ti contacts of 2.99 Å.
By those neighbours, the Ti polyhedra share corners and edges with one another and form sheets; no two Xe share an anion. All the bonds between cations and anions together form isolated groups and sheets.
Volume 23.69 Å³/atom. Energy +3.7 meV/atom above DFT's lowest, where the learned potential had +2.1 above its own lowest of these.
On the final k-mesh, 3×3×1, the largest force is 0.030 eV/Å.
The gap is 2.15 eV, and direct to within 0.005 eV.
The valence top lies at k = (0.333, 0.000, 0.000) in the calculated cell's axes in the up spin, and is 97% O p. Its inverse masses along x, y and z are 0.02, 0.03 and 0.00 per electron mass.
The conduction bottom lies at k = (0.000, 0.000, 0.000) in the calculated cell's axes in the up spin, and is 98% Ti d. Its inverse masses along x, y and z are 1.46, 0.16 and 0.00 per electron mass.
The net moment's size is 12.00 μB for the 60 atoms, with O 0.00 to 0.88 in the atoms' spheres.
The relaxation and the bands in r²SCAN+rVV10 took 19148 s on 16 CPU cores (AMD EPYC).

S4, an ordered state, has 60 atoms in the cell that was calculated.
Its relaxation, from the learned potential's structure, with the volume in Å³/atom, the pressure in GPa, the largest force in eV/Å and the energy in meV/atom above the last step's:
23.250 +0.12 0.279 +1.28
22.975 +0.30 0.290 +1.18
22.948 +0.07 0.066 +0.31
22.964 -0.04 0.071 +0.21
22.954 -0.04 0.094 +0.11
22.897 -0.01 0.096 +0.06
22.897 -0.01 0.099 +0.06
23.171 -0.16 0.108 +0.22
22.862 +0.04 0.050 +0.05
22.828 +0.05 0.027 0.00
Relaxed:
P1; a 7.427, b 8.966, c 20.588, α 88.6, β 87.9, γ 90.0
Ti 0.557 0.872 0.447
Ti 0.296 0.032 0.554
Ti 0.557 0.205 0.447
Ti 0.296 0.366 0.554
Ti 0.557 0.538 0.447
Ti 0.296 0.699 0.554
Ti 0.057 0.538 0.447
Ti 0.796 0.699 0.554
Ti 0.057 0.872 0.447
Ti 0.796 0.032 0.554
Ti 0.057 0.205 0.447
Ti 0.796 0.365 0.554
Xe 0.569 0.728 0.087
Xe 0.029 0.997 0.742
Xe 0.328 0.563 0.264
Xe 0.526 0.243 0.748
Xe 0.328 0.053 0.248
Xe 0.526 0.733 0.745
Xe 0.359 0.981 0.918
Xe 0.025 0.479 0.753
Xe 0.827 0.315 0.244
Xe 0.863 0.753 0.910
Xe 0.829 0.831 0.259
Xe 0.370 0.483 0.919
O 0.003 0.036 0.107
O 0.290 0.196 0.604
O 0.304 0.870 0.476
O 0.549 0.701 0.525
O 0.614 0.150 0.041
O 0.562 0.708 0.397
O 0.086 0.705 0.065
O 0.292 0.529 0.604
O 0.304 0.203 0.476
O 0.549 0.034 0.525
O 0.030 0.068 0.050
O 0.563 0.041 0.397
O 0.940 0.191 0.899
O 0.291 0.863 0.604
O 0.304 0.536 0.476
O 0.549 0.367 0.525
O 0.224 0.335 0.133
O 0.562 0.374 0.397
O 0.590 0.145 0.099
O 0.792 0.863 0.604
O 0.804 0.536 0.476
O 0.049 0.367 0.525
O 0.868 0.402 0.064
O 0.062 0.374 0.397
O 0.285 0.365 0.079
O 0.793 0.196 0.604
O 0.804 0.870 0.476
O 0.049 0.700 0.525
O 0.782 0.224 0.897
O 0.062 0.707 0.397
O 0.911 0.413 0.006
O 0.790 0.529 0.604
O 0.804 0.203 0.476
O 0.049 0.034 0.525
O 0.074 0.675 0.122
O 0.060 0.041 0.397
Ti has 6 O at 1.81–2.20 Å; O–O contacts of 1.21 Å; Ti–Ti contacts of 2.99 Å.
By those neighbours, the Ti polyhedra share corners and edges with one another and form sheets; no two Xe share an anion. All the bonds between cations and anions together form isolated groups and sheets.

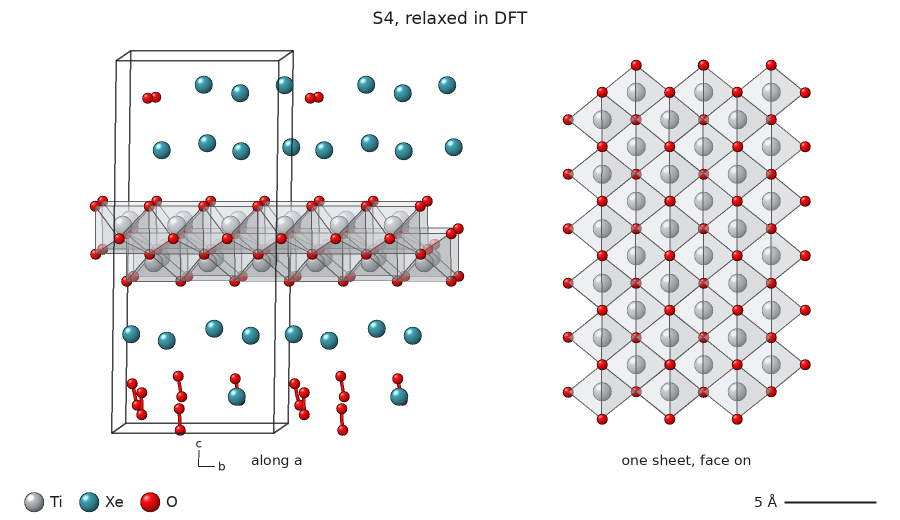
S4, relaxed in DFT, seen along a (left) and as one sheet, face on (right), with its conventional cell outlined. Polyhedra are drawn round Ti.

Volume 22.83 Å³/atom. Energy +1.3 meV/atom above DFT's lowest, where the learned potential had +1.2 above its own lowest of these.
On the final k-mesh, 3×3×1, the largest force is 0.028 eV/Å.
The gap is 2.23 eV, and the smallest direct one 2.24 eV.
The valence top lies at k = (0.333, 0.000, 0.000) in the calculated cell's axes in the up spin, and is 96% O p. Its inverse masses along x, y and z are 0.02, 0.03 and 0.00 per electron mass.
The conduction bottom lies at k = (0.000, 0.000, 0.000) in the calculated cell's axes in the up spin, and is 98% Ti d. Its inverse masses along x, y and z are 1.47, 0.16 and 0.00 per electron mass.
The net moment's size is 12.00 μB for the 60 atoms, with O 0.00 to 0.88 in the atoms' spheres.
The relaxation and the bands in r²SCAN+rVV10 took 21725 s on 16 CPU cores (AMD EPYC), not counting earlier runs of it.
The density of states per eV and atom, smeared by 0.1 eV, against the energy in eV from the valence top. An orbital's share counts only what lies in the atoms' spheres. Energies with no states are left out. Columns: total, O p, Ti d, Xe p, up, down.
-7.6: 0.03 0.02 0.00 0.00 0.03 0.00
-7.4: 0.18 0.14 0.00 0.00 0.18 0.00
-7.2: 0.25 0.20 0.00 0.00 0.25 0.00
-7.0: 0.36 0.30 0.00 0.00 0.36 0.00
-6.8: 0.49 0.41 0.00 0.00 0.49 0.00
-6.6: 0.19 0.16 0.00 0.00 0.19 0.00
-6.4: 0.03 0.02 0.00 0.00 0.02 0.01
-6.2: 0.09 0.05 0.01 0.00 0.04 0.05
-6.0: 0.43 0.26 0.03 0.00 0.15 0.28
-5.8: 0.55 0.36 0.03 0.00 0.15 0.41
-5.6: 0.40 0.24 0.04 0.00 0.16 0.24
-5.4: 0.52 0.28 0.06 0.00 0.26 0.26
-5.2: 0.61 0.33 0.09 0.00 0.29 0.32
-5.0: 0.73 0.41 0.11 0.00 0.30 0.43
-4.8: 0.51 0.31 0.07 0.00 0.18 0.33
-4.6: 0.57 0.36 0.06 0.00 0.18 0.39
-4.4: 0.58 0.38 0.06 0.00 0.16 0.42
-4.2: 0.68 0.42 0.11 0.00 0.25 0.43
-4.0: 0.60 0.37 0.08 0.00 0.28 0.32
-3.8: 0.58 0.34 0.08 0.00 0.29 0.29
-3.6: 0.56 0.33 0.06 0.00 0.28 0.28
-3.4: 0.65 0.39 0.06 0.00 0.33 0.33
-3.2: 0.38 0.23 0.04 0.00 0.19 0.19
-3.0: 0.50 0.31 0.05 0.01 0.25 0.25
-2.8: 0.92 0.59 0.09 0.01 0.46 0.46
-2.6: 0.78 0.50 0.06 0.01 0.39 0.39
-2.4: 0.54 0.34 0.04 0.01 0.27 0.27
-2.2: 0.85 0.55 0.05 0.04 0.43 0.43
-2.0: 0.96 0.50 0.03 0.16 0.48 0.47
-1.8: 1.07 0.37 0.02 0.36 0.54 0.53
-1.6: 0.98 0.19 0.01 0.47 0.50 0.48
-1.4: 0.81 0.06 0.01 0.49 0.41 0.40
-1.2: 1.11 0.05 0.01 0.72 0.56 0.54
-1.0: 1.31 0.04 0.00 0.89 0.64 0.67
-0.8: 0.97 0.02 0.00 0.69 0.47 0.50
-0.6: 0.23 0.01 0.00 0.16 0.11 0.12
-0.4: 0.19 0.14 0.00 0.01 0.19 0.00
-0.2: 0.47 0.37 0.00 0.02 0.47 0.00
0.0: 0.32 0.26 0.00 0.01 0.32 0.00
0.2: 0.02 0.01 0.00 0.00 0.02 0.00
2.2: 0.11 0.00 0.09 0.00 0.06 0.06
2.4: 0.37 0.01 0.30 0.00 0.19 0.19
2.6: 0.48 0.02 0.38 0.00 0.24 0.24
2.8: 0.85 0.11 0.60 0.00 0.38 0.47
3.0: 1.38 0.27 0.89 0.00 0.57 0.81
3.2: 1.04 0.34 0.52 0.00 0.35 0.68
3.4: 0.76 0.30 0.33 0.00 0.23 0.53
3.6: 0.42 0.09 0.27 0.00 0.19 0.23
3.8: 0.55 0.09 0.39 0.00 0.27 0.27
4.0: 0.55 0.09 0.39 0.00 0.27 0.27
4.2: 0.36 0.06 0.25 0.00 0.18 0.18
4.4: 0.14 0.02 0.10 0.00 0.07 0.07
4.6: 0.21 0.02 0.16 0.00 0.11 0.11
4.8: 0.22 0.03 0.16 0.00 0.11 0.11
5.0: 0.32 0.04 0.23 0.00 0.16 0.16
5.2: 0.24 0.03 0.17 0.00 0.12 0.12
5.4: 0.26 0.04 0.17 0.00 0.13 0.13
5.6: 0.35 0.06 0.24 0.00 0.18 0.18
5.8: 0.63 0.12 0.42 0.00 0.31 0.31
6.0: 0.54 0.11 0.36 0.00 0.27 0.27
6.2: 0.47 0.11 0.31 0.00 0.24 0.24
6.4: 0.56 0.13 0.35 0.00 0.28 0.28
6.6: 0.14 0.03 0.08 0.00 0.07 0.07

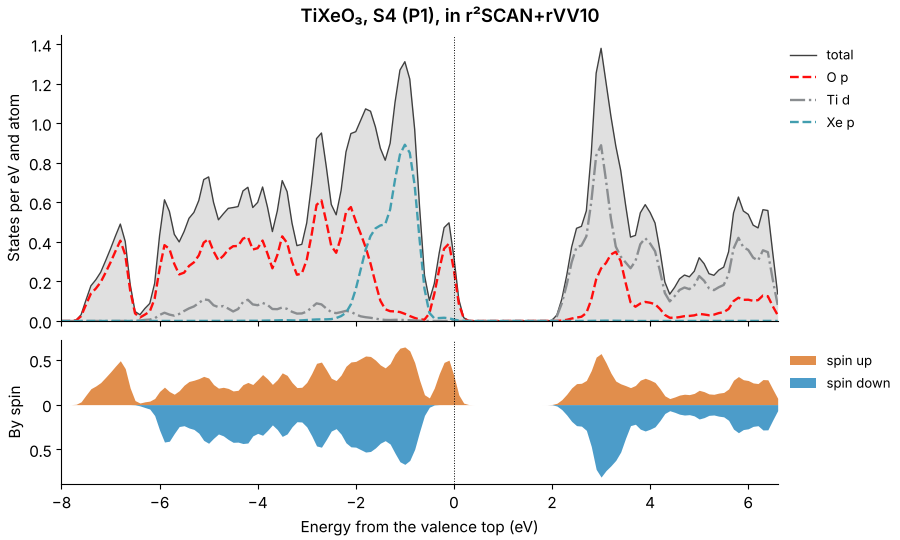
Density of states of S4, smeared by 0.1 eV. The gap on the k-mesh is 2.23 eV. The valence top has most weight on O p, and the conduction bottom on Ti d. No bands along a path were calculated for this cell of 60 atoms.

S5, an ordered state, has 60 atoms in the cell that was calculated.
Its relaxation, from the learned potential's structure, with the volume in Å³/atom, the pressure in GPa, the largest force in eV/Å and the energy in meV/atom above the last step's:
23.242 +0.12 0.282 +0.86
22.957 +0.30 0.291 +0.73
22.882 +0.04 0.040 0.00
Relaxed:
P1; a 7.423, b 8.972, c 20.808, α 82.5, β 87.7, γ 89.9
Ti 0.186 0.863 0.448
Ti 0.924 0.998 0.556
Ti 0.186 0.197 0.448
Ti 0.924 0.331 0.556
Ti 0.186 0.530 0.448
Ti 0.924 0.664 0.556
Ti 0.686 0.530 0.448
Ti 0.424 0.664 0.555
Ti 0.686 0.863 0.448
Ti 0.424 0.998 0.555
Ti 0.686 0.197 0.448
Ti 0.424 0.331 0.556
Xe 0.671 0.832 0.093
Xe 0.150 0.150 0.750
Xe 0.962 0.889 0.261
Xe 0.653 0.387 0.753
Xe 0.960 0.389 0.241
Xe 0.649 0.901 0.746
Xe 0.462 0.084 0.920
Xe 0.157 0.636 0.744
Xe 0.455 0.612 0.265
Xe 0.976 0.831 0.911
Xe 0.464 0.128 0.250
Xe 0.481 0.581 0.928
O 0.784 0.214 0.029
O 0.917 0.149 0.605
O 0.933 0.854 0.478
O 0.177 0.673 0.526
O 0.408 0.458 0.114
O 0.191 0.712 0.399
O 0.175 0.748 0.122
O 0.920 0.483 0.605
O 0.933 0.188 0.478
O 0.177 0.007 0.526
O 0.907 0.152 0.004
O 0.191 0.045 0.399
O 0.079 0.356 0.890
O 0.919 0.816 0.605
O 0.933 0.521 0.478
O 0.177 0.340 0.526
O 0.149 0.155 0.116
O 0.192 0.378 0.399
O 0.559 0.411 0.107
O 0.419 0.816 0.605
O 0.433 0.521 0.478
O 0.677 0.340 0.526
O 0.075 0.478 0.027
O 0.692 0.378 0.399
O 0.276 0.150 0.078
O 0.421 0.149 0.605
O 0.433 0.855 0.478
O 0.677 0.673 0.526
O 0.932 0.413 0.894
O 0.692 0.712 0.399
O 0.942 0.512 0.056
O 0.417 0.483 0.605
O 0.433 0.188 0.478
O 0.678 0.006 0.526
O 0.185 0.801 0.065
O 0.693 0.045 0.399
Ti has 6 O at 1.81–2.20 Å; O–O contacts of 1.21 Å; Ti–Ti contacts of 2.99 Å.
By those neighbours, the Ti polyhedra share corners and edges with one another and form sheets; no two Xe share an anion. All the bonds between cations and anions together form isolated groups and sheets.

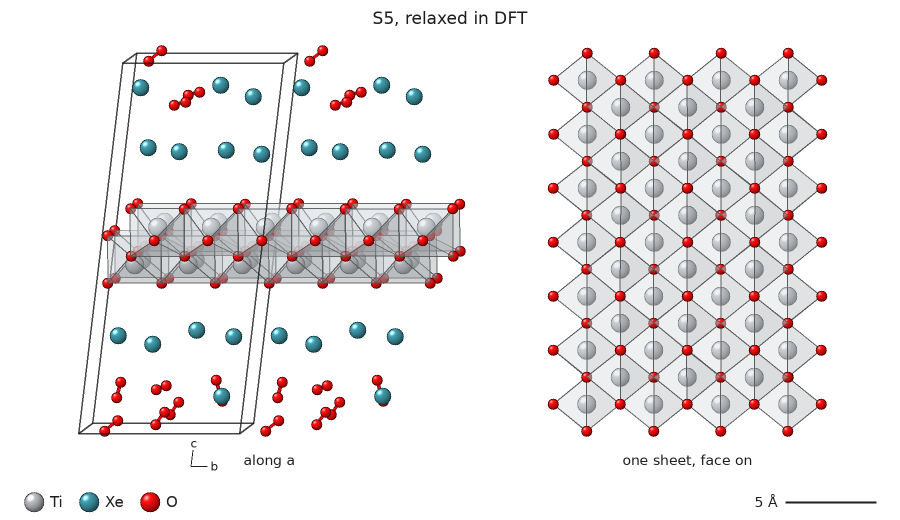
S5, relaxed in DFT, seen along a (left) and as one sheet, face on (right), with its conventional cell outlined. Polyhedra are drawn round Ti.

Volume 22.88 Å³/atom. Energy +1.0 meV/atom above DFT's lowest, where the learned potential had +1.3 above its own lowest of these.
On the final k-mesh, 3×3×1, the largest force is 0.038 eV/Å.
The gap is 2.20 eV, and the smallest direct one 2.21 eV.
The valence top lies at k = (0.333, 0.000, 0.000) in the calculated cell's axes in the up spin, and is 97% O p. Its inverse masses along x, y and z are 0.04, 0.07 and 0.00 per electron mass.
The conduction bottom lies at k = (0.000, 0.000, 0.000) in the calculated cell's axes in the up spin, and is 98% Ti d. Its inverse masses along x, y and z are 1.47, 0.17 and 0.01 per electron mass.
The net moment's size is 12.00 μB for the 60 atoms, with O 0.00 to 0.87 in the atoms' spheres.
The relaxation and the bands in r²SCAN+rVV10 took 19744 s on 16 CPU cores (AMD EPYC).
The density of states per eV and atom, smeared by 0.1 eV, against the energy in eV from the valence top. An orbital's share counts only what lies in the atoms' spheres. Energies with no states are left out. Columns: total, O p, Ti d, Xe p, up, down.
-7.6: 0.02 0.02 0.00 0.00 0.02 0.00
-7.4: 0.15 0.12 0.00 0.00 0.15 0.00
-7.2: 0.28 0.22 0.00 0.00 0.28 0.00
-7.0: 0.41 0.34 0.00 0.00 0.41 0.00
-6.8: 0.45 0.37 0.00 0.00 0.45 0.00
-6.6: 0.17 0.14 0.00 0.00 0.17 0.00
-6.4: 0.05 0.03 0.00 0.00 0.03 0.02
-6.2: 0.11 0.06 0.01 0.00 0.04 0.07
-6.0: 0.45 0.27 0.04 0.00 0.17 0.28
-5.8: 0.52 0.34 0.03 0.00 0.13 0.39
-5.6: 0.46 0.27 0.04 0.00 0.18 0.28
-5.4: 0.53 0.29 0.07 0.00 0.26 0.27
-5.2: 0.61 0.33 0.10 0.00 0.30 0.31
-5.0: 0.67 0.38 0.10 0.00 0.28 0.39
-4.8: 0.56 0.34 0.07 0.00 0.19 0.37
-4.6: 0.59 0.38 0.06 0.00 0.17 0.42
-4.4: 0.60 0.39 0.07 0.00 0.17 0.43
-4.2: 0.65 0.41 0.10 0.00 0.24 0.41
-4.0: 0.63 0.38 0.08 0.00 0.30 0.33
-3.8: 0.52 0.31 0.07 0.00 0.26 0.26
-3.6: 0.62 0.37 0.06 0.00 0.31 0.31
-3.4: 0.61 0.37 0.06 0.00 0.30 0.30
-3.2: 0.37 0.23 0.04 0.00 0.19 0.19
-3.0: 0.55 0.34 0.05 0.01 0.27 0.27
-2.8: 0.96 0.61 0.09 0.01 0.48 0.48
-2.6: 0.71 0.46 0.06 0.01 0.35 0.35
-2.4: 0.55 0.36 0.04 0.02 0.28 0.28
-2.2: 0.89 0.58 0.05 0.04 0.45 0.44
-2.0: 0.95 0.48 0.03 0.18 0.48 0.47
-1.8: 1.09 0.35 0.02 0.39 0.55 0.54
-1.6: 0.94 0.16 0.01 0.47 0.48 0.46
-1.4: 0.85 0.05 0.01 0.52 0.43 0.42
-1.2: 1.18 0.04 0.01 0.77 0.59 0.59
-1.0: 1.33 0.03 0.00 0.92 0.66 0.68
-0.8: 0.83 0.01 0.00 0.59 0.40 0.43
-0.6: 0.14 0.01 0.00 0.10 0.07 0.07
-0.4: 0.16 0.12 0.00 0.01 0.16 0.00
-0.2: 0.55 0.43 0.00 0.01 0.55 0.00
0.0: 0.28 0.22 0.00 0.01 0.28 0.00
0.2: 0.01 0.01 0.00 0.00 0.01 0.00
2.0: 0.01 0.00 0.01 0.00 0.00 0.00
2.2: 0.15 0.00 0.12 0.00 0.07 0.07
2.4: 0.41 0.01 0.33 0.00 0.21 0.21
2.6: 0.48 0.02 0.38 0.00 0.24 0.24
2.8: 0.91 0.09 0.68 0.00 0.43 0.48
3.0: 1.32 0.27 0.84 0.00 0.54 0.78
3.2: 1.07 0.41 0.47 0.00 0.32 0.75
3.4: 0.71 0.27 0.32 0.00 0.23 0.48
3.6: 0.41 0.08 0.27 0.00 0.19 0.22
3.8: 0.57 0.09 0.41 0.00 0.29 0.29
4.0: 0.53 0.09 0.38 0.00 0.27 0.27
4.2: 0.31 0.05 0.22 0.00 0.15 0.15
4.4: 0.14 0.02 0.11 0.00 0.07 0.07
4.6: 0.22 0.02 0.16 0.00 0.11 0.11
4.8: 0.22 0.03 0.16 0.00 0.11 0.11
5.0: 0.32 0.04 0.23 0.00 0.16 0.16
5.2: 0.23 0.03 0.16 0.00 0.11 0.11
5.4: 0.26 0.04 0.17 0.00 0.13 0.13
5.6: 0.41 0.07 0.28 0.00 0.20 0.20
5.8: 0.61 0.11 0.41 0.00 0.30 0.30
6.0: 0.53 0.11 0.35 0.00 0.26 0.26
6.2: 0.49 0.11 0.32 0.00 0.25 0.25
6.4: 0.51 0.11 0.32 0.00 0.26 0.26

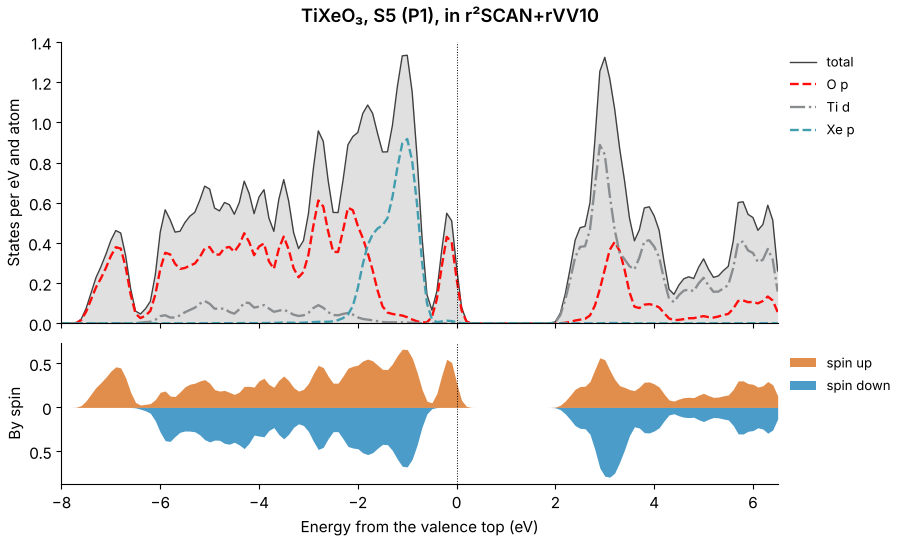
Density of states of S5, smeared by 0.1 eV. The gap on the k-mesh is 2.20 eV. The valence top has most weight on O p, and the conduction bottom on Ti d. No bands along a path were calculated for this cell of 60 atoms.

S6, an ordered state, has 60 atoms in the cell that was calculated.
Its relaxation, from the learned potential's structure, with the volume in Å³/atom, the pressure in GPa, the largest force in eV/Å and the energy in meV/atom above the last step's:
23.377 +0.12 0.280 +1.38
23.098 +0.29 0.288 +1.24
22.972 +0.07 0.051 +0.49
22.978 -0.02 0.067 +0.45
22.975 -0.04 0.114 +0.35
22.959 -0.03 0.120 +0.28
22.931 -0.01 0.177 +0.23
22.955 -0.04 0.432 +0.15
22.963 +0.04 0.111 +0.11
22.948 +0.03 0.053 +0.07
22.921 -0.03 0.351 +0.04
22.897 -0.03 0.167 +0.02
22.884 +0.01 0.133 -0.01
22.884 0.00 0.132 +0.02
23.172 -0.16 0.116 +0.15
22.886 +0.04 0.019 0.00
Relaxed:
P1; a 7.419, b 8.973, c 21.128, α 101.7, β 94.4, γ 90.0
Ti 0.420 0.915 0.538
Ti 0.147 0.364 0.431
Ti 0.421 0.581 0.538
Ti 0.147 0.030 0.431
Ti 0.420 0.248 0.538
Ti 0.147 0.697 0.431
Ti 0.921 0.248 0.538
Ti 0.647 0.030 0.431
Ti 0.921 0.915 0.538
Ti 0.647 0.697 0.431
Ti 0.920 0.581 0.538
Ti 0.647 0.364 0.431
Xe 0.215 0.878 0.737
Xe 0.359 0.297 0.245
Xe 0.401 0.229 0.910
Xe 0.858 0.050 0.239
Xe 0.216 0.365 0.726
Xe 0.899 0.951 0.903
Xe 0.710 0.113 0.732
Xe 0.831 0.716 0.068
Xe 0.902 0.460 0.887
Xe 0.856 0.556 0.242
Xe 0.710 0.633 0.725
Xe 0.355 0.792 0.224
O 0.335 0.733 0.046
O 0.138 0.173 0.381
O 0.164 0.234 0.508
O 0.404 0.044 0.460
O 0.327 0.395 0.088
O 0.429 0.105 0.588
O 0.166 0.047 0.052
O 0.136 0.840 0.381
O 0.164 0.900 0.508
O 0.404 0.711 0.460
O 0.286 0.636 0.999
O 0.432 0.772 0.588
O 0.486 0.428 0.092
O 0.137 0.507 0.381
O 0.164 0.568 0.509
O 0.404 0.378 0.460
O 0.158 0.034 0.108
O 0.431 0.438 0.587
O 0.589 0.053 0.040
O 0.637 0.840 0.381
O 0.664 0.901 0.508
O 0.904 0.377 0.460
O 0.900 0.296 0.086
O 0.932 0.438 0.587
O 0.421 0.661 0.867
O 0.636 0.507 0.381
O 0.664 0.567 0.509
O 0.904 0.044 0.460
O 0.563 0.076 0.097
O 0.933 0.105 0.587
O 0.881 0.303 0.030
O 0.635 0.173 0.381
O 0.664 0.234 0.509
O 0.904 0.711 0.460
O 0.434 0.789 0.899
O 0.931 0.772 0.588
Ti has 6 O at 1.81–2.20 Å; O–O contacts of 1.21 Å; Ti–Ti contacts of 2.99 Å.
By those neighbours, the Ti polyhedra share corners and edges with one another and form sheets; no two Xe share an anion. All the bonds between cations and anions together form isolated groups and sheets.

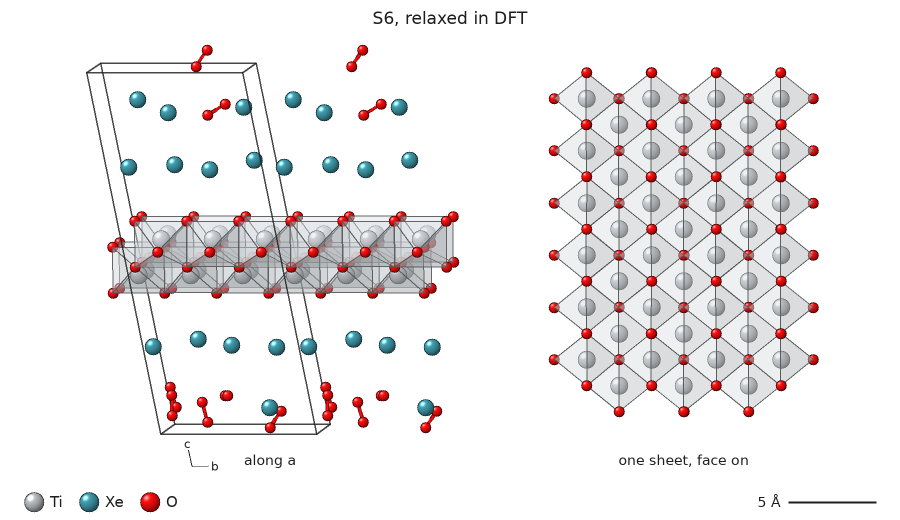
S6, relaxed in DFT, seen along a (left) and as one sheet, face on (right), with its conventional cell outlined. Polyhedra are drawn round Ti.

Volume 22.89 Å³/atom. Energy +1.2 meV/atom above DFT's lowest, where the learned potential had +1.4 above its own lowest of these.
On the final k-mesh, 3×3×1, the largest force is 0.019 eV/Å.
The gap is 2.27 eV, and direct to within 0.005 eV.
The valence top lies at k = (0.333, 0.000, 0.000) in the calculated cell's axes in the up spin, and is 96% O p. Its inverse masses along x, y and z are 0.00, 0.01 and 0.00 per electron mass.
The conduction bottom lies at k = (0.000, 0.000, 0.000) in the calculated cell's axes in the up spin, and is 98% Ti d. Its inverse masses along x, y and z are 1.47, 0.17 and 0.00 per electron mass.
The net moment's size is 12.00 μB for the 60 atoms, with O 0.00 to 0.87 in the atoms' spheres.
The relaxation and the bands in r²SCAN+rVV10 took 23406 s on 16 CPU cores (AMD EPYC), not counting earlier runs of it.
The density of states per eV and atom, smeared by 0.1 eV, against the energy in eV from the valence top. An orbital's share counts only what lies in the atoms' spheres. Energies with no states are left out. Columns: total, O p, Ti d, Xe p, up, down.
-7.6: 0.01 0.00 0.00 0.00 0.01 0.00
-7.4: 0.13 0.10 0.00 0.00 0.13 0.00
-7.2: 0.27 0.21 0.00 0.00 0.27 0.00
-7.0: 0.36 0.29 0.00 0.00 0.36 0.00
-6.8: 0.45 0.37 0.00 0.00 0.45 0.00
-6.6: 0.27 0.22 0.00 0.00 0.27 0.00
-6.4: 0.03 0.02 0.00 0.00 0.02 0.01
-6.2: 0.08 0.04 0.01 0.00 0.04 0.04
-6.0: 0.33 0.20 0.02 0.00 0.12 0.21
-5.8: 0.59 0.39 0.04 0.00 0.17 0.43
-5.6: 0.41 0.26 0.03 0.00 0.14 0.28
-5.4: 0.50 0.27 0.06 0.00 0.25 0.25
-5.2: 0.57 0.31 0.08 0.00 0.28 0.29
-5.0: 0.70 0.39 0.11 0.00 0.31 0.40
-4.8: 0.58 0.35 0.07 0.00 0.19 0.39
-4.6: 0.59 0.37 0.07 0.00 0.19 0.40
-4.4: 0.54 0.35 0.05 0.00 0.15 0.39
-4.2: 0.68 0.43 0.11 0.00 0.25 0.43
-4.0: 0.57 0.36 0.08 0.00 0.25 0.32
-3.8: 0.63 0.37 0.09 0.00 0.31 0.32
-3.6: 0.50 0.30 0.06 0.00 0.25 0.25
-3.4: 0.70 0.42 0.07 0.00 0.35 0.35
-3.2: 0.41 0.25 0.04 0.00 0.20 0.20
-3.0: 0.45 0.28 0.04 0.00 0.23 0.23
-2.8: 0.86 0.54 0.08 0.01 0.43 0.43
-2.6: 0.84 0.54 0.07 0.01 0.42 0.42
-2.4: 0.54 0.35 0.04 0.01 0.27 0.27
-2.2: 0.79 0.51 0.05 0.04 0.39 0.39
-2.0: 0.93 0.53 0.04 0.12 0.47 0.46
-1.8: 1.06 0.41 0.02 0.32 0.54 0.52
-1.6: 1.03 0.23 0.01 0.47 0.52 0.51
-1.4: 0.84 0.07 0.01 0.49 0.43 0.41
-1.2: 1.07 0.05 0.01 0.69 0.54 0.53
-1.0: 1.33 0.04 0.01 0.90 0.65 0.68
-0.8: 0.99 0.02 0.00 0.70 0.48 0.51
-0.6: 0.35 0.00 0.00 0.25 0.17 0.18
-0.4: 0.10 0.06 0.00 0.01 0.09 0.01
-0.2: 0.49 0.38 0.00 0.01 0.49 0.00
0.0: 0.41 0.32 0.00 0.01 0.41 0.00
0.2: 0.02 0.02 0.00 0.00 0.02 0.00
2.2: 0.08 0.00 0.06 0.00 0.04 0.04
2.4: 0.32 0.01 0.26 0.00 0.16 0.16
2.6: 0.48 0.02 0.38 0.00 0.24 0.24
2.8: 0.69 0.05 0.53 0.00 0.34 0.35
3.0: 1.35 0.22 0.91 0.00 0.58 0.77
3.2: 1.20 0.41 0.57 0.00 0.39 0.81
3.4: 0.80 0.33 0.33 0.00 0.24 0.57
3.6: 0.42 0.09 0.27 0.00 0.19 0.23
3.8: 0.50 0.08 0.36 0.00 0.25 0.25
4.0: 0.56 0.09 0.40 0.00 0.28 0.28
4.2: 0.42 0.07 0.30 0.00 0.21 0.21
4.4: 0.15 0.02 0.11 0.00 0.08 0.08
4.6: 0.21 0.02 0.15 0.00 0.10 0.10
4.8: 0.23 0.03 0.16 0.00 0.11 0.11
5.0: 0.31 0.03 0.22 0.00 0.15 0.15
5.2: 0.25 0.03 0.17 0.00 0.12 0.12
5.4: 0.25 0.04 0.16 0.00 0.12 0.12
5.6: 0.31 0.05 0.21 0.00 0.15 0.15
5.8: 0.63 0.12 0.42 0.00 0.31 0.31
6.0: 0.54 0.11 0.36 0.00 0.27 0.27
6.2: 0.46 0.10 0.30 0.00 0.23 0.23
6.4: 0.60 0.13 0.37 0.00 0.30 0.30
6.6: 0.18 0.04 0.11 0.00 0.09 0.09

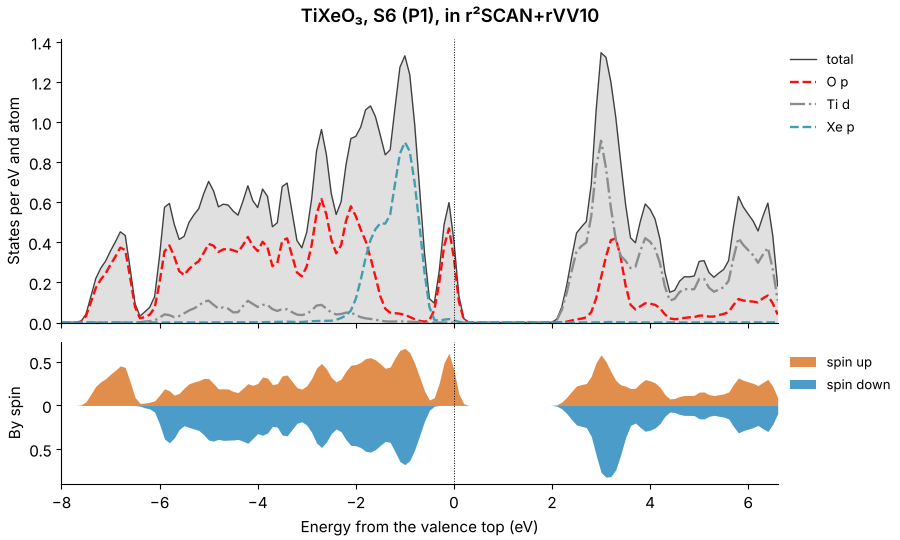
Density of states of S6, smeared by 0.1 eV. The gap on the k-mesh is 2.27 eV. The valence top has most weight on O p, and the conduction bottom on Ti d. No bands along a path were calculated for this cell of 60 atoms.

S7, an ordered state, has 60 atoms in the cell that was calculated.
Its relaxation, from the learned potential's structure, with the volume in Å³/atom, the pressure in GPa, the largest force in eV/Å and the energy in meV/atom above the last step's:
23.505 +0.09 0.285 +1.28
23.239 +0.23 0.298 +1.09
23.026 +0.07 0.036 +0.34
23.005 -0.01 0.050 +0.27
22.976 0.00 0.055 +0.20
22.977 -0.01 0.086 +0.17
22.948 0.00 0.129 +0.14
22.931 -0.01 0.169 +0.12
22.922 0.00 0.101 +0.09
22.899 -0.01 0.320 +0.07
22.899 -0.01 0.320 +0.07
23.180 -0.17 0.321 +0.23
22.856 +0.04 0.047 +0.03
22.841 +0.05 0.090 +0.01
22.857 +0.02 0.036 0.00
Relaxed:
P1; a 7.420, b 8.972, c 20.684, α 87.6, β 85.5, γ 90.0
Ti 0.995 0.201 0.451
Ti 0.722 0.024 0.558
Ti 0.496 0.534 0.451
Ti 0.222 0.357 0.558
Ti 0.995 0.867 0.451
Ti 0.222 0.691 0.558
Ti 0.495 0.201 0.451
Ti 0.222 0.024 0.558
Ti 0.995 0.534 0.451
Ti 0.722 0.357 0.558
Ti 0.495 0.867 0.451
Ti 0.722 0.691 0.558
Xe 0.182 0.486 0.087
Xe 0.930 0.793 0.755
Xe 0.290 0.747 0.256
Xe 0.933 0.306 0.746
Xe 0.285 0.241 0.265
Xe 0.222 0.806 0.927
Xe 0.673 0.765 0.085
Xe 0.431 0.045 0.748
Xe 0.789 0.996 0.254
Xe 0.430 0.560 0.754
Xe 0.789 0.505 0.259
Xe 0.742 0.499 0.923
O 0.834 0.063 0.888
O 0.711 0.186 0.608
O 0.739 0.198 0.480
O 0.978 0.027 0.529
O 0.158 0.910 0.102
O 0.007 0.039 0.401
O 0.608 0.251 0.126
O 0.210 0.519 0.608
O 0.239 0.532 0.480
O 0.478 0.360 0.529
O 0.690 0.998 0.892
O 0.507 0.372 0.401
O 0.171 0.030 0.126
O 0.709 0.853 0.608
O 0.739 0.865 0.480
O 0.478 0.693 0.529
O 0.229 0.384 0.905
O 0.508 0.706 0.401
O 0.461 0.205 0.996
O 0.211 0.186 0.608
O 0.239 0.198 0.480
O 0.478 0.027 0.529
O 0.882 0.110 0.028
O 0.506 0.039 0.401
O 0.235 0.265 0.880
O 0.712 0.519 0.608
O 0.739 0.531 0.481
O 0.978 0.360 0.529
O 0.450 0.075 0.014
O 0.006 0.372 0.401
O 0.015 0.174 0.004
O 0.212 0.853 0.608
O 0.239 0.864 0.480
O 0.978 0.694 0.529
O 0.694 0.355 0.102
O 0.004 0.706 0.401
Ti has 6 O at 1.81–2.20 Å; O–O contacts of 1.21 Å; Ti–Ti contacts of 2.99 Å.
By those neighbours, the Ti polyhedra share corners and edges with one another and form sheets; no two Xe share an anion. All the bonds between cations and anions together form isolated groups and sheets.

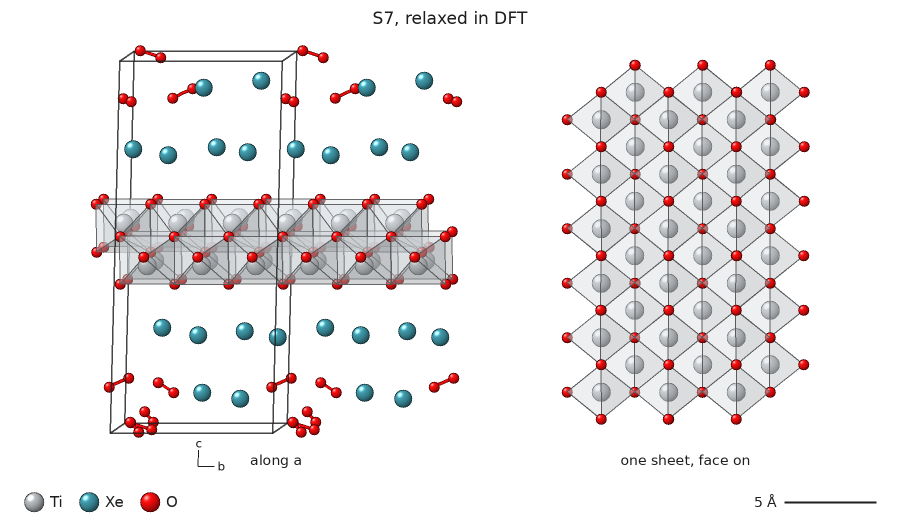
S7, relaxed in DFT, seen along a (left) and as one sheet, face on (right), with its conventional cell outlined. Polyhedra are drawn round Ti.

Volume 22.86 Å³/atom. Energy +0.6 meV/atom above DFT's lowest, where the learned potential had +1.4 above its own lowest of these.
On the final k-mesh, 3×3×1, the largest force is 0.037 eV/Å.
The gap is 2.23 eV, and direct.
The valence top lies at k = (0.000, 0.000, 0.000) in the calculated cell's axes in the up spin, and is 94% O p and 4% Xe p. Its inverse masses along x, y and z are 0.09, 0.00 and 0.00 per electron mass.
The conduction bottom lies at k = (0.000, 0.000, 0.000) in the calculated cell's axes in the up spin, and is 98% Ti d. Its inverse masses along x, y and z are 1.47, 0.16 and 0.00 per electron mass.
The net moment's size is 12.00 μB for the 60 atoms, with O 0.00 to 0.87 in the atoms' spheres.
The relaxation and the bands in r²SCAN+rVV10 took 23034 s on 16 CPU cores (AMD EPYC), not counting earlier runs of it.
The bands nearest the valence top, in eV from it, for the up spin:
Γ: -0.14 -0.12 -0.11 -0.09 -0.07 -0.05 -0.03 0.00 2.23 2.44 2.44 2.44 2.44 2.70 2.74 2.74
X: -0.13 -0.11 -0.10 -0.09 -0.07 -0.07 -0.02 0.00 2.24 2.24 2.33 2.33 2.81 2.81 2.81 2.81
Y: -0.15 -0.14 -0.10 -0.10 -0.09 -0.05 -0.04 -0.02 2.60 2.60 2.60 2.61 2.66 2.66 2.66 2.67
Z: -0.14 -0.12 -0.11 -0.09 -0.07 -0.05 -0.03 0.00 2.23 2.44 2.44 2.44 2.44 2.70 2.74 2.74
R_2: -0.14 -0.12 -0.10 -0.10 -0.09 -0.07 -0.04 -0.01 2.61 2.61 2.61 2.61 2.62 2.62 2.62 2.63
T_2: -0.15 -0.14 -0.10 -0.10 -0.09 -0.05 -0.04 -0.02 2.60 2.60 2.60 2.61 2.66 2.66 2.66 2.67
U_2: -0.13 -0.11 -0.10 -0.09 -0.07 -0.07 -0.02 0.00 2.24 2.24 2.33 2.33 2.81 2.81 2.81 2.81
V_2: -0.14 -0.12 -0.10 -0.10 -0.09 -0.07 -0.04 -0.01 2.61 2.61 2.61 2.61 2.62 2.62 2.62 2.63
0.2 of the way from Γ to X: -0.14 -0.12 -0.11 -0.09 -0.07 -0.05 -0.03 0.00 2.24 2.37 2.37 2.52 2.52 2.63 2.71 2.86
0.4 of the way from Γ to X: -0.13 -0.12 -0.10 -0.09 -0.07 -0.05 -0.03 0.00 2.25 2.31 2.31 2.53 2.59 2.59 2.72 2.92
0.6 of the way from Γ to X: -0.13 -0.11 -0.10 -0.09 -0.07 -0.06 -0.03 0.00 2.27 2.27 2.27 2.45 2.66 2.66 2.75 2.92
0.8 of the way from Γ to X: -0.13 -0.11 -0.10 -0.09 -0.07 -0.07 -0.02 0.00 2.25 2.25 2.29 2.38 2.73 2.73 2.78 2.87
0.2 of the way from Y to Γ: -0.15 -0.14 -0.11 -0.10 -0.09 -0.05 -0.03 -0.02 2.53 2.53 2.56 2.56 2.68 2.68 2.73 2.78
0.4 of the way from Y to Γ: -0.14 -0.13 -0.11 -0.10 -0.09 -0.05 -0.03 -0.01 2.48 2.48 2.49 2.49 2.55 2.72 2.73 2.73
0.6 of the way from Y to Γ: -0.14 -0.12 -0.11 -0.09 -0.08 -0.05 -0.03 -0.01 2.38 2.45 2.46 2.46 2.46 2.73 2.75 2.75
0.8 of the way from Y to Γ: -0.14 -0.12 -0.11 -0.09 -0.08 -0.05 -0.03 0.00 2.27 2.44 2.44 2.45 2.45 2.71 2.74 2.74
0.2 of the way from Γ to Z: -0.14 -0.12 -0.11 -0.09 -0.07 -0.05 -0.03 0.00 2.23 2.44 2.44 2.44 2.44 2.70 2.74 2.74
0.4 of the way from Γ to Z: -0.14 -0.12 -0.11 -0.09 -0.07 -0.05 -0.03 0.00 2.23 2.44 2.44 2.44 2.44 2.70 2.74 2.74
0.6 of the way from Γ to Z: -0.14 -0.12 -0.11 -0.09 -0.07 -0.05 -0.03 0.00 2.23 2.44 2.44 2.44 2.44 2.70 2.74 2.74
0.8 of the way from Γ to Z: -0.14 -0.12 -0.11 -0.09 -0.07 -0.05 -0.03 0.00 2.23 2.44 2.44 2.44 2.44 2.70 2.74 2.74
0.2 of the way from R_2 to Γ: -0.14 -0.12 -0.10 -0.10 -0.08 -0.07 -0.03 -0.01 2.46 2.46 2.56 2.59 2.61 2.73 2.74 2.79
0.4 of the way from R_2 to Γ: -0.14 -0.12 -0.10 -0.10 -0.08 -0.06 -0.03 -0.01 2.37 2.38 2.51 2.54 2.57 2.66 2.81 2.82
0.6 of the way from R_2 to Γ: -0.14 -0.12 -0.10 -0.09 -0.08 -0.06 -0.03 -0.01 2.35 2.35 2.38 2.55 2.57 2.59 2.77 2.78
0.8 of the way from R_2 to Γ: -0.14 -0.12 -0.11 -0.09 -0.08 -0.05 -0.03 -0.01 2.28 2.38 2.38 2.51 2.52 2.63 2.72 2.81
0.2 of the way from Γ to T_2: -0.14 -0.12 -0.11 -0.09 -0.08 -0.05 -0.03 0.00 2.27 2.44 2.44 2.45 2.45 2.71 2.74 2.74
0.4 of the way from Γ to T_2: -0.14 -0.12 -0.11 -0.09 -0.08 -0.05 -0.03 -0.01 2.38 2.45 2.46 2.46 2.46 2.73 2.75 2.75
0.6 of the way from Γ to T_2: -0.14 -0.13 -0.11 -0.10 -0.09 -0.05 -0.03 -0.01 2.48 2.48 2.49 2.49 2.55 2.72 2.73 2.73
0.8 of the way from Γ to T_2: -0.15 -0.14 -0.11 -0.10 -0.09 -0.05 -0.03 -0.02 2.53 2.53 2.56 2.56 2.68 2.68 2.73 2.78
0.2 of the way from U_2 to Γ: -0.13 -0.11 -0.10 -0.09 -0.07 -0.07 -0.02 0.00 2.25 2.25 2.29 2.38 2.73 2.73 2.78 2.87
0.4 of the way from U_2 to Γ: -0.13 -0.11 -0.10 -0.09 -0.07 -0.06 -0.03 0.00 2.27 2.27 2.27 2.45 2.66 2.66 2.75 2.92
0.6 of the way from U_2 to Γ: -0.13 -0.12 -0.10 -0.09 -0.07 -0.05 -0.03 0.00 2.25 2.31 2.31 2.53 2.59 2.59 2.72 2.92
0.8 of the way from U_2 to Γ: -0.14 -0.12 -0.11 -0.09 -0.07 -0.05 -0.03 0.00 2.24 2.37 2.37 2.52 2.52 2.63 2.71 2.86
0.2 of the way from Γ to V_2: -0.14 -0.12 -0.11 -0.09 -0.08 -0.05 -0.03 0.00 2.28 2.38 2.38 2.51 2.52 2.63 2.72 2.81
0.4 of the way from Γ to V_2: -0.14 -0.12 -0.10 -0.09 -0.08 -0.05 -0.03 -0.01 2.35 2.35 2.38 2.55 2.57 2.59 2.77 2.78
0.6 of the way from Γ to V_2: -0.14 -0.11 -0.11 -0.09 -0.09 -0.06 -0.03 -0.01 2.37 2.37 2.51 2.54 2.57 2.66 2.81 2.82
0.8 of the way from Γ to V_2: -0.14 -0.11 -0.11 -0.09 -0.09 -0.06 -0.03 -0.01 2.46 2.46 2.56 2.60 2.61 2.73 2.74 2.79
The bands nearest the valence top, in eV from it, for the down spin:
Γ: -0.96 -0.91 -0.82 -0.77 -0.71 -0.70 -0.61 -0.60 2.23 2.44 2.44 2.44 2.44 2.70 2.74 2.74
X: -0.96 -0.92 -0.85 -0.81 -0.80 -0.75 -0.72 -0.69 2.24 2.24 2.33 2.33 2.81 2.81 2.81 2.81
Y: -0.88 -0.87 -0.87 -0.86 -0.85 -0.85 -0.80 -0.75 2.60 2.60 2.60 2.60 2.66 2.66 2.66 2.67
Z: -0.96 -0.91 -0.83 -0.78 -0.71 -0.70 -0.61 -0.60 2.23 2.44 2.44 2.44 2.44 2.70 2.74 2.74
R_2: -0.92 -0.91 -0.89 -0.89 -0.87 -0.87 -0.81 -0.75 2.61 2.61 2.61 2.61 2.62 2.62 2.62 2.63
T_2: -0.88 -0.87 -0.87 -0.86 -0.85 -0.85 -0.80 -0.75 2.60 2.60 2.60 2.60 2.66 2.66 2.66 2.67
U_2: -0.95 -0.92 -0.84 -0.81 -0.80 -0.75 -0.72 -0.69 2.24 2.24 2.33 2.33 2.81 2.81 2.81 2.81
V_2: -0.91 -0.91 -0.89 -0.89 -0.87 -0.87 -0.81 -0.75 2.61 2.61 2.61 2.61 2.62 2.62 2.62 2.63
0.2 of the way from Γ to X: -0.96 -0.91 -0.83 -0.78 -0.72 -0.72 -0.61 -0.61 2.24 2.37 2.37 2.52 2.52 2.63 2.71 2.86
0.4 of the way from Γ to X: -0.95 -0.90 -0.84 -0.82 -0.78 -0.74 -0.63 -0.62 2.25 2.31 2.31 2.53 2.59 2.59 2.72 2.92
0.6 of the way from Γ to X: -0.93 -0.90 -0.88 -0.88 -0.82 -0.74 -0.66 -0.65 2.27 2.27 2.27 2.45 2.66 2.66 2.75 2.92
0.8 of the way from Γ to X: -0.95 -0.92 -0.86 -0.84 -0.81 -0.75 -0.69 -0.68 2.25 2.25 2.29 2.38 2.73 2.73 2.78 2.87
0.2 of the way from Y to Γ: -0.90 -0.89 -0.88 -0.86 -0.85 -0.82 -0.79 -0.75 2.53 2.53 2.56 2.56 2.68 2.68 2.73 2.78
0.4 of the way from Y to Γ: -0.93 -0.92 -0.87 -0.86 -0.83 -0.78 -0.77 -0.74 2.48 2.48 2.49 2.49 2.55 2.72 2.73 2.73
0.6 of the way from Y to Γ: -0.95 -0.92 -0.83 -0.80 -0.74 -0.74 -0.73 -0.71 2.38 2.45 2.46 2.46 2.46 2.73 2.75 2.75
0.8 of the way from Y to Γ: -0.96 -0.91 -0.82 -0.78 -0.71 -0.71 -0.64 -0.63 2.27 2.44 2.44 2.45 2.45 2.71 2.74 2.74
0.2 of the way from Γ to Z: -0.96 -0.91 -0.82 -0.77 -0.71 -0.70 -0.61 -0.60 2.23 2.44 2.44 2.44 2.44 2.70 2.74 2.74
0.4 of the way from Γ to Z: -0.96 -0.91 -0.82 -0.77 -0.71 -0.70 -0.61 -0.60 2.23 2.44 2.44 2.44 2.44 2.70 2.74 2.74
0.6 of the way from Γ to Z: -0.96 -0.91 -0.82 -0.78 -0.71 -0.70 -0.61 -0.60 2.23 2.44 2.44 2.44 2.44 2.70 2.74 2.74
0.8 of the way from Γ to Z: -0.96 -0.91 -0.83 -0.78 -0.71 -0.70 -0.61 -0.60 2.23 2.44 2.44 2.44 2.44 2.70 2.74 2.74
0.2 of the way from R_2 to Γ: -0.94 -0.93 -0.84 -0.83 -0.82 -0.81 -0.80 -0.75 2.46 2.46 2.56 2.59 2.61 2.73 2.74 2.79
0.4 of the way from R_2 to Γ: -0.94 -0.93 -0.83 -0.82 -0.81 -0.76 -0.75 -0.73 2.37 2.38 2.51 2.54 2.57 2.66 2.81 2.82
0.6 of the way from R_2 to Γ: -0.94 -0.91 -0.87 -0.86 -0.81 -0.75 -0.69 -0.69 2.35 2.35 2.38 2.55 2.57 2.59 2.77 2.78
0.8 of the way from R_2 to Γ: -0.95 -0.91 -0.83 -0.79 -0.74 -0.72 -0.64 -0.63 2.28 2.38 2.38 2.51 2.52 2.63 2.72 2.81
0.2 of the way from Γ to T_2: -0.96 -0.91 -0.82 -0.78 -0.71 -0.71 -0.64 -0.63 2.27 2.44 2.44 2.45 2.45 2.71 2.74 2.74
0.4 of the way from Γ to T_2: -0.95 -0.92 -0.83 -0.80 -0.74 -0.74 -0.73 -0.71 2.38 2.45 2.46 2.46 2.46 2.73 2.75 2.75
0.6 of the way from Γ to T_2: -0.93 -0.91 -0.88 -0.86 -0.83 -0.78 -0.77 -0.74 2.48 2.48 2.49 2.49 2.55 2.72 2.73 2.73
0.8 of the way from Γ to T_2: -0.90 -0.89 -0.88 -0.86 -0.85 -0.82 -0.79 -0.75 2.53 2.53 2.56 2.56 2.68 2.68 2.73 2.78
0.2 of the way from U_2 to Γ: -0.95 -0.92 -0.86 -0.84 -0.81 -0.75 -0.69 -0.68 2.25 2.25 2.29 2.38 2.73 2.73 2.78 2.87
0.4 of the way from U_2 to Γ: -0.93 -0.90 -0.88 -0.88 -0.81 -0.74 -0.66 -0.65 2.27 2.27 2.27 2.45 2.66 2.66 2.75 2.92
0.6 of the way from U_2 to Γ: -0.95 -0.90 -0.84 -0.82 -0.78 -0.74 -0.63 -0.62 2.25 2.31 2.31 2.53 2.59 2.59 2.72 2.92
0.8 of the way from U_2 to Γ: -0.96 -0.90 -0.82 -0.78 -0.72 -0.72 -0.61 -0.61 2.24 2.37 2.37 2.52 2.52 2.63 2.71 2.86
0.2 of the way from Γ to V_2: -0.96 -0.91 -0.83 -0.79 -0.74 -0.72 -0.64 -0.63 2.28 2.38 2.38 2.51 2.52 2.63 2.72 2.81
0.4 of the way from Γ to V_2: -0.93 -0.90 -0.88 -0.86 -0.81 -0.75 -0.69 -0.69 2.35 2.35 2.38 2.55 2.57 2.59 2.77 2.78
0.6 of the way from Γ to V_2: -0.94 -0.94 -0.84 -0.82 -0.80 -0.77 -0.75 -0.73 2.37 2.37 2.51 2.54 2.57 2.66 2.81 2.82
0.8 of the way from Γ to V_2: -0.94 -0.93 -0.85 -0.83 -0.82 -0.82 -0.79 -0.75 2.46 2.46 2.56 2.60 2.61 2.73 2.74 2.79
The density of states per eV and atom, smeared by 0.1 eV, against the energy in eV from the valence top. An orbital's share counts only what lies in the atoms' spheres. Energies with no states are left out. Columns: total, O p, Ti d, Xe p, Xe d, up, down.
-7.6: 0.01 0.01 0.00 0.00 0.00 0.01 0.00
-7.4: 0.16 0.12 0.00 0.00 0.00 0.16 0.00
-7.2: 0.24 0.19 0.00 0.00 0.00 0.24 0.00
-7.0: 0.34 0.28 0.00 0.00 0.00 0.34 0.00
-6.8: 0.46 0.38 0.00 0.00 0.00 0.46 0.00
-6.6: 0.27 0.23 0.00 0.00 0.00 0.27 0.00
-6.4: 0.04 0.03 0.00 0.00 0.00 0.03 0.01
-6.2: 0.09 0.05 0.01 0.00 0.00 0.04 0.05
-6.0: 0.40 0.24 0.03 0.00 0.00 0.15 0.25
-5.8: 0.55 0.36 0.03 0.00 0.00 0.15 0.41
-5.6: 0.44 0.27 0.04 0.00 0.00 0.16 0.28
-5.4: 0.52 0.28 0.06 0.00 0.00 0.26 0.26
-5.2: 0.59 0.31 0.09 0.00 0.00 0.29 0.29
-5.0: 0.68 0.38 0.10 0.00 0.00 0.29 0.39
-4.8: 0.55 0.33 0.07 0.00 0.00 0.18 0.36
-4.6: 0.58 0.36 0.06 0.00 0.00 0.18 0.39
-4.4: 0.56 0.36 0.06 0.00 0.00 0.16 0.40
-4.2: 0.73 0.46 0.11 0.00 0.00 0.25 0.48
-4.0: 0.59 0.36 0.08 0.00 0.00 0.28 0.31
-3.8: 0.58 0.34 0.08 0.00 0.00 0.29 0.29
-3.6: 0.56 0.33 0.06 0.00 0.00 0.28 0.28
-3.4: 0.66 0.40 0.06 0.00 0.00 0.33 0.33
-3.2: 0.38 0.24 0.04 0.00 0.00 0.19 0.19
-3.0: 0.50 0.31 0.05 0.01 0.00 0.25 0.25
-2.8: 0.92 0.59 0.09 0.01 0.00 0.46 0.46
-2.6: 0.77 0.50 0.06 0.01 0.00 0.39 0.39
-2.4: 0.54 0.35 0.04 0.01 0.00 0.27 0.27
-2.2: 0.84 0.55 0.05 0.03 0.00 0.42 0.42
-2.0: 0.87 0.50 0.03 0.11 0.00 0.44 0.43
-1.8: 1.02 0.38 0.02 0.32 0.00 0.52 0.50
-1.6: 1.04 0.19 0.01 0.50 0.00 0.53 0.50
-1.4: 0.88 0.06 0.01 0.52 0.00 0.44 0.44
-1.2: 1.11 0.04 0.00 0.73 0.00 0.57 0.54
-1.0: 1.46 0.04 0.01 0.99 0.00 0.71 0.75
-0.8: 0.88 0.01 0.00 0.63 0.00 0.42 0.46
-0.6: 0.20 0.00 0.00 0.14 0.00 0.09 0.10
-0.4: 0.06 0.04 0.00 0.01 0.00 0.05 0.00
-0.2: 0.52 0.40 0.00 0.02 0.00 0.52 0.00
0.0: 0.41 0.32 0.00 0.01 0.00 0.41 0.00
0.2: 0.02 0.02 0.00 0.00 0.00 0.02 0.00
2.2: 0.11 0.00 0.09 0.00 0.00 0.06 0.06
2.4: 0.37 0.01 0.30 0.00 0.00 0.19 0.19
2.6: 0.48 0.02 0.38 0.00 0.00 0.24 0.24
2.8: 0.77 0.05 0.61 0.00 0.00 0.38 0.39
3.0: 1.32 0.22 0.89 0.00 0.00 0.57 0.75
3.2: 1.17 0.44 0.51 0.00 0.00 0.35 0.82
3.4: 0.78 0.32 0.32 0.00 0.00 0.23 0.55
3.6: 0.40 0.08 0.27 0.00 0.00 0.19 0.21
3.8: 0.55 0.09 0.39 0.00 0.00 0.27 0.27
4.0: 0.55 0.09 0.39 0.00 0.00 0.27 0.27
4.2: 0.36 0.06 0.26 0.00 0.00 0.18 0.18
4.4: 0.14 0.02 0.10 0.00 0.00 0.07 0.07
4.6: 0.22 0.02 0.16 0.00 0.00 0.11 0.11
4.8: 0.22 0.03 0.16 0.00 0.00 0.11 0.11
5.0: 0.32 0.04 0.23 0.00 0.00 0.16 0.16
5.2: 0.24 0.03 0.16 0.00 0.00 0.12 0.12
5.4: 0.26 0.04 0.17 0.00 0.00 0.13 0.13
5.6: 0.36 0.06 0.24 0.00 0.00 0.18 0.18
5.8: 0.63 0.12 0.42 0.00 0.00 0.31 0.31
6.0: 0.54 0.11 0.36 0.00 0.00 0.27 0.27
6.2: 0.47 0.11 0.31 0.00 0.00 0.24 0.24
6.4: 0.57 0.13 0.35 0.00 0.00 0.28 0.28
6.6: 0.13 0.03 0.08 0.00 0.00 0.07 0.07
6.8: 0.11 0.02 0.05 0.00 0.00 0.06 0.05
7.0: 0.06 0.00 0.01 0.00 0.00 0.03 0.03
7.2: 0.05 0.00 0.00 0.00 0.00 0.03 0.02
7.4: 0.12 0.01 0.00 0.00 0.00 0.06 0.06
7.6: 0.09 0.00 0.00 0.00 0.00 0.05 0.04
7.8: 0.22 0.01 0.00 0.01 0.01 0.12 0.11
8.0: 0.27 0.01 0.00 0.01 0.01 0.15 0.12
8.2: 0.40 0.01 0.00 0.01 0.03 0.22 0.18
8.4: 0.54 0.02 0.01 0.01 0.04 0.28 0.26
8.6: 0.56 0.02 0.01 0.02 0.04 0.27 0.28
8.8: 0.52 0.02 0.01 0.02 0.05 0.24 0.28
9.0: 0.41 0.02 0.00 0.01 0.04 0.20 0.21
9.2: 0.41 0.02 0.00 0.01 0.04 0.23 0.18
9.4: 0.50 0.02 0.00 0.02 0.06 0.25 0.25
9.6: 0.46 0.02 0.00 0.02 0.05 0.24 0.23
9.8: 0.47 0.02 0.00 0.02 0.06 0.24 0.23
10.0: 0.54 0.02 0.01 0.02 0.06 0.28 0.26
10.2: 0.61 0.03 0.01 0.02 0.07 0.31 0.30
10.4: 0.67 0.03 0.01 0.03 0.08 0.33 0.34
10.6: 0.57 0.03 0.01 0.02 0.06 0.28 0.29
10.8: 0.50 0.03 0.00 0.02 0.05 0.24 0.25
11.0: 0.46 0.03 0.00 0.02 0.05 0.22 0.24
11.2: 0.40 0.02 0.00 0.01 0.05 0.19 0.21
11.4: 0.44 0.02 0.00 0.01 0.06 0.22 0.22

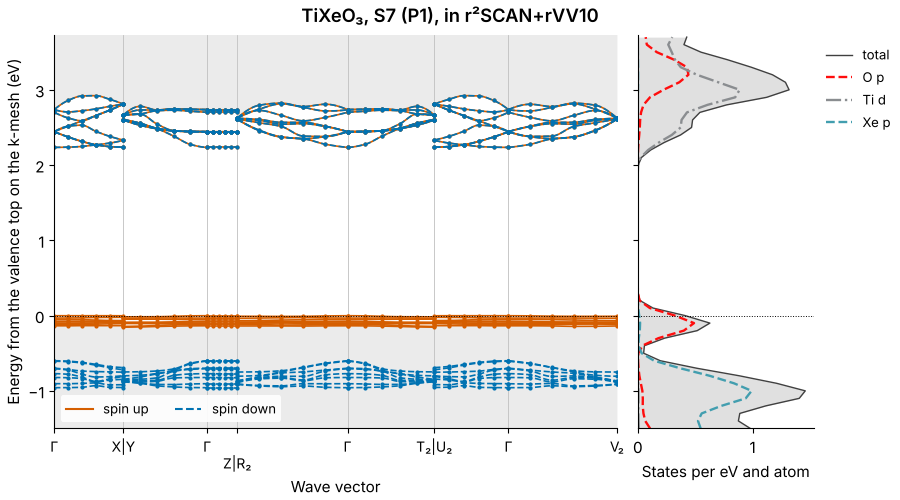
Bands and density of states of S7, in its cell of 60 atoms. The gap is 2.23 eV and direct. The valence top lies at Γ with most weight on O p, and the conduction bottom at Γ with most on Ti d. Dots are calculated levels and lines join them in order of energy; only 16 bands round the valence top were kept for each spin, and any others lie in the grey areas.

S8, an ordered state, has 60 atoms in the cell that was calculated.
Its relaxation, from the learned potential's structure, with the volume in Å³/atom, the pressure in GPa, the largest force in eV/Å and the energy in meV/atom above the last step's:
23.303 +0.12 0.282 +1.76
23.027 +0.28 0.288 +1.67
22.930 +0.09 0.061 +0.92
22.939 -0.01 0.087 +0.83
22.912 -0.02 0.135 +0.71
22.912 -0.02 0.137 +0.70
23.181 -0.16 0.141 +0.80
22.874 +0.04 0.052 +0.60
22.858 +0.04 0.089 +0.48
22.814 -0.04 0.626 +0.39
22.778 -0.01 0.136 +0.27
22.753 +0.01 0.130 +0.21
22.753 0.00 0.130 +0.21
23.016 -0.13 0.125 +0.37
22.675 +0.07 0.043 +0.20
22.655 +0.07 0.062 +0.17
22.655 +0.05 0.171 +0.12
22.696 -0.03 0.439 +0.09
22.696 -0.04 0.438 +0.09
22.960 -0.17 0.454 +0.20
22.673 +0.06 0.050 +0.07
22.717 +0.06 0.196 +0.03
22.719 +0.03 0.028 0.00
Relaxed:
P1; a 7.427, b 8.972, c 20.885, α 82.3, β 81.3, γ 90.0
Ti 0.540 0.780 0.550
Ti 0.836 0.980 0.442
Ti 0.540 0.446 0.550
Ti 0.336 0.646 0.442
Ti 0.041 0.113 0.550
Ti 0.836 0.313 0.442
Ti 0.041 0.780 0.549
Ti 0.336 0.980 0.442
Ti 0.040 0.446 0.550
Ti 0.836 0.646 0.442
Ti 0.540 0.113 0.550
Ti 0.336 0.313 0.442
Xe 0.753 0.635 0.912
Xe 0.167 0.301 0.247
Xe 0.708 0.948 0.742
Xe 0.664 0.539 0.243
Xe 0.206 0.706 0.739
Xe 0.873 0.325 0.077
Xe 0.776 0.124 0.912
Xe 0.670 0.031 0.253
Xe 0.211 0.190 0.752
Xe 0.169 0.777 0.250
Xe 0.713 0.436 0.740
Xe 0.934 0.814 0.076
O 0.441 0.769 0.080
O 0.358 0.829 0.392
O 0.303 0.789 0.520
O 0.074 0.971 0.471
O 0.346 0.879 0.886
O 0.021 0.931 0.600
O 0.177 0.434 0.895
O 0.355 0.495 0.392
O 0.303 0.455 0.520
O 0.574 0.637 0.471
O 0.452 0.843 0.027
O 0.519 0.597 0.600
O 0.230 0.787 0.913
O 0.856 0.162 0.392
O 0.803 0.122 0.520
O 0.073 0.304 0.471
O 0.327 0.505 0.021
O 0.018 0.264 0.600
O 0.282 0.083 0.115
O 0.856 0.829 0.392
O 0.803 0.789 0.520
O 0.573 0.971 0.471
O 0.190 0.106 0.973
O 0.517 0.931 0.600
O 0.374 0.432 0.069
O 0.859 0.495 0.392
O 0.803 0.456 0.520
O 0.074 0.638 0.471
O 0.445 0.098 0.112
O 0.020 0.597 0.600
O 0.328 0.178 0.973
O 0.358 0.162 0.392
O 0.303 0.122 0.520
O 0.574 0.304 0.471
O 0.336 0.460 0.875
O 0.520 0.264 0.600
Ti has 6 O at 1.81–2.20 Å; O–O contacts of 1.21 Å; Ti–Ti contacts of 2.99 Å.
By those neighbours, the Ti polyhedra share corners and edges with one another and form sheets; no two Xe share an anion. All the bonds between cations and anions together form isolated groups and sheets.

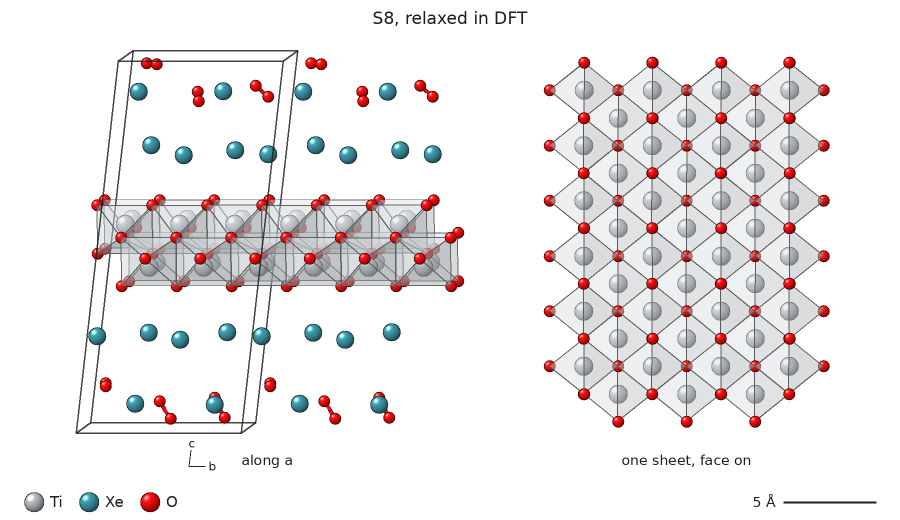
S8, relaxed in DFT, seen along a (left) and as one sheet, face on (right), with its conventional cell outlined. Polyhedra are drawn round Ti.

Volume 22.72 Å³/atom. Energy +0.8 meV/atom above DFT's lowest, where the learned potential had +1.5 above its own lowest of these.
On the final k-mesh, 3×3×1, the largest force is 0.029 eV/Å.
The gap is 2.23 eV, and the smallest direct one 2.24 eV.
The valence top lies at k = (0.000, 0.333, 0.000) in the calculated cell's axes in the up spin, and is 95% O p and 4% Xe p. Its inverse masses along x, y and z are 0.03, 0.04 and 0.00 per electron mass.
The conduction bottom lies at k = (0.000, 0.000, 0.000) in the calculated cell's axes in the up spin, and is 98% Ti d. Its inverse masses along x, y and z are 1.46, 0.15 and -0.01 per electron mass.
The net moment's size is 12.00 μB for the 60 atoms, with O 0.00 to 0.87 in the atoms' spheres.
The relaxation and the bands in r²SCAN+rVV10 took 22678 s on 16 CPU cores (AMD EPYC), not counting earlier runs of it.
The density of states per eV and atom, smeared by 0.1 eV, against the energy in eV from the valence top. An orbital's share counts only what lies in the atoms' spheres. Energies with no states are left out. Columns: total, O p, Ti d, Xe p, up, down.
-7.6: 0.02 0.01 0.00 0.00 0.02 0.00
-7.4: 0.16 0.13 0.00 0.00 0.16 0.00
-7.2: 0.24 0.19 0.00 0.00 0.24 0.00
-7.0: 0.36 0.29 0.00 0.00 0.36 0.00
-6.8: 0.39 0.32 0.00 0.00 0.39 0.00
-6.6: 0.31 0.26 0.00 0.00 0.31 0.00
-6.4: 0.04 0.03 0.00 0.00 0.03 0.01
-6.2: 0.08 0.04 0.01 0.00 0.04 0.05
-6.0: 0.41 0.25 0.03 0.00 0.15 0.26
-5.8: 0.55 0.36 0.03 0.00 0.15 0.41
-5.6: 0.43 0.26 0.04 0.00 0.16 0.27
-5.4: 0.52 0.28 0.06 0.00 0.26 0.26
-5.2: 0.59 0.32 0.09 0.00 0.29 0.30
-5.0: 0.70 0.39 0.11 0.00 0.30 0.40
-4.8: 0.52 0.31 0.07 0.00 0.18 0.34
-4.6: 0.60 0.39 0.06 0.00 0.18 0.42
-4.4: 0.56 0.36 0.06 0.00 0.16 0.40
-4.2: 0.65 0.41 0.11 0.00 0.25 0.41
-4.0: 0.64 0.40 0.08 0.00 0.28 0.37
-3.8: 0.57 0.34 0.08 0.00 0.29 0.29
-3.6: 0.56 0.34 0.06 0.00 0.28 0.28
-3.4: 0.65 0.39 0.06 0.00 0.33 0.33
-3.2: 0.38 0.23 0.04 0.00 0.19 0.19
-3.0: 0.50 0.31 0.05 0.01 0.25 0.25
-2.8: 0.93 0.59 0.09 0.01 0.46 0.46
-2.6: 0.77 0.50 0.06 0.01 0.39 0.39
-2.4: 0.54 0.35 0.04 0.02 0.27 0.27
-2.2: 0.85 0.55 0.05 0.04 0.42 0.42
-2.0: 0.90 0.50 0.03 0.13 0.46 0.45
-1.8: 1.07 0.38 0.02 0.36 0.54 0.53
-1.6: 0.94 0.19 0.01 0.44 0.48 0.46
-1.4: 0.91 0.07 0.01 0.54 0.47 0.44
-1.2: 1.11 0.04 0.01 0.72 0.56 0.56
-1.0: 1.30 0.03 0.00 0.88 0.63 0.66
-0.8: 0.95 0.01 0.00 0.67 0.46 0.49
-0.6: 0.26 0.00 0.00 0.19 0.12 0.14
-0.4: 0.06 0.04 0.00 0.01 0.06 0.00
-0.2: 0.53 0.41 0.00 0.02 0.53 0.00
0.0: 0.39 0.31 0.00 0.01 0.39 0.00
0.2: 0.02 0.01 0.00 0.00 0.02 0.00
2.2: 0.12 0.00 0.09 0.00 0.06 0.06
2.4: 0.38 0.01 0.30 0.00 0.19 0.19
2.6: 0.48 0.02 0.38 0.00 0.24 0.24
2.8: 0.79 0.05 0.62 0.00 0.39 0.40
3.0: 1.32 0.23 0.88 0.00 0.57 0.75
3.2: 1.17 0.44 0.51 0.00 0.35 0.82
3.4: 0.77 0.31 0.33 0.00 0.23 0.54
3.6: 0.41 0.08 0.27 0.00 0.19 0.22
3.8: 0.55 0.09 0.39 0.00 0.28 0.28
4.0: 0.55 0.09 0.39 0.00 0.27 0.27
4.2: 0.35 0.06 0.25 0.00 0.17 0.17
4.4: 0.14 0.02 0.10 0.00 0.07 0.07
4.6: 0.22 0.02 0.16 0.00 0.11 0.11
4.8: 0.22 0.03 0.16 0.00 0.11 0.11
5.0: 0.32 0.04 0.23 0.00 0.16 0.16
5.2: 0.24 0.03 0.16 0.00 0.12 0.12
5.4: 0.26 0.04 0.17 0.00 0.13 0.13
5.6: 0.36 0.06 0.24 0.00 0.18 0.18
5.8: 0.63 0.12 0.42 0.00 0.31 0.31
6.0: 0.54 0.11 0.36 0.00 0.27 0.27
6.2: 0.47 0.11 0.31 0.00 0.23 0.24
6.4: 0.56 0.12 0.35 0.00 0.28 0.28
6.6: 0.13 0.03 0.08 0.00 0.07 0.07

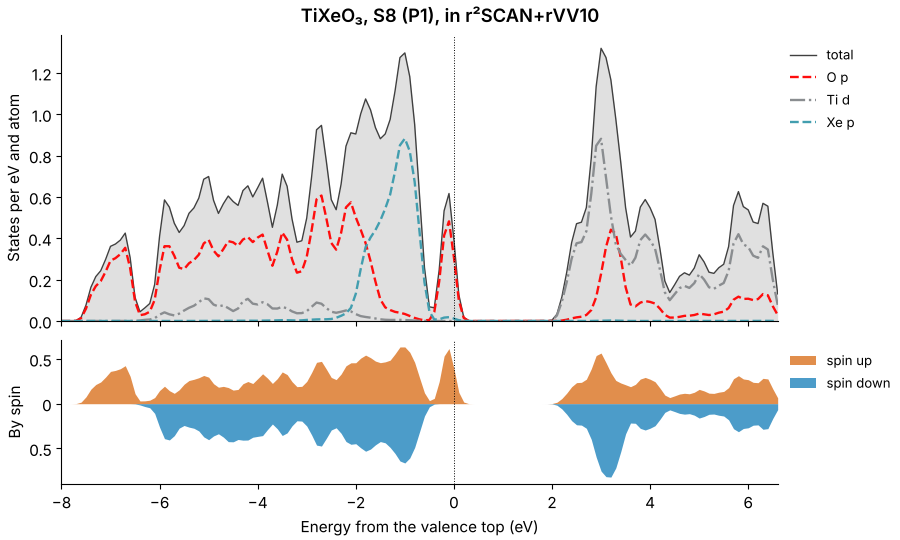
Density of states of S8, smeared by 0.1 eV. The gap on the k-mesh is 2.23 eV. The valence top has most weight on O p, and the conduction bottom on Ti d. No bands along a path were calculated for this cell of 60 atoms.

S83, an ordered state, has 40 atoms in the cell that was calculated.
Its relaxation, from the learned potential's structure, with the volume in Å³/atom, the pressure in GPa, the largest force in eV/Å and the energy in meV/atom above the last step's:
22.868 +0.08 0.279 +0.97
22.542 +0.27 0.281 +0.70
22.435 +0.05 0.043 +0.02
22.431 +0.01 0.019 0.00
Relaxed:
P1; a 4.766, b 9.549, c 20.574, α 78.8, β 87.3, γ 77.6
Ti 0.046 0.746 0.559
Ti 0.546 0.496 0.559
Ti 0.549 0.791 0.450
Ti 0.049 0.041 0.450
Ti 0.046 0.246 0.559
Ti 0.546 0.995 0.560
Ti 0.549 0.291 0.450
Ti 0.049 0.541 0.450
Xe 0.792 0.718 0.917
Xe 0.632 0.951 0.086
Xe 0.323 0.564 0.092
Xe 0.670 0.089 0.755
Xe 0.480 0.331 0.924
Xe 0.444 0.188 0.254
Xe 0.184 0.797 0.256
Xe 0.932 0.484 0.754
O 0.149 0.037 0.890
O 0.818 0.501 0.236
O 0.798 0.687 0.399
O 0.297 0.383 0.529
O 0.298 0.654 0.480
O 0.795 0.350 0.610
O 0.798 0.904 0.480
O 0.297 0.600 0.610
O 0.300 0.937 0.399
O 0.797 0.633 0.529
O 0.809 0.477 0.296
O 0.135 0.013 0.950
O 0.297 0.803 0.714
O 0.962 0.246 0.119
O 0.802 0.187 0.399
O 0.297 0.883 0.530
O 0.298 0.154 0.480
O 0.795 0.849 0.610
O 0.798 0.404 0.480
O 0.293 0.099 0.610
O 0.300 0.437 0.399
O 0.796 0.133 0.530
O 0.978 0.270 0.059
O 0.298 0.780 0.773
Ti has 6 O at 1.81–2.20 Å; O–O contacts of 1.21 Å; Ti–Ti contacts of 2.99 Å.
By those neighbours, the Ti polyhedra share corners and edges with one another and form sheets; no two Xe share an anion. All the bonds between cations and anions together form isolated groups and sheets.

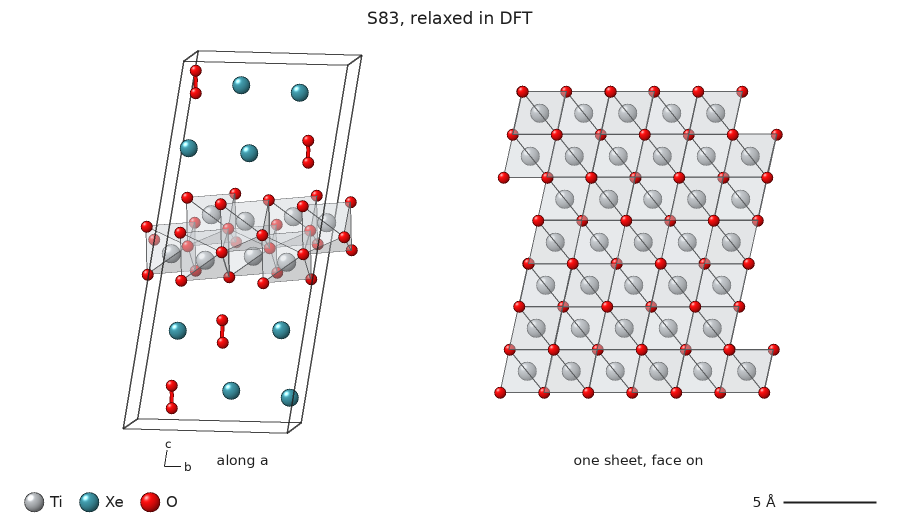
S83, relaxed in DFT, seen along a (left) and as one sheet, face on (right), with its conventional cell outlined. Polyhedra are drawn round Ti.

Volume 22.43 Å³/atom. Energy 0.0 meV/atom above DFT's lowest, where the learned potential had +3.1 above its own lowest of these.
On the final k-mesh, 5×3×1, the largest force is 0.021 eV/Å.
The gap is 2.32 eV, and the smallest direct one 2.36 eV.
The valence top lies at k = (-0.400, 0.333, 0.000) in the calculated cell's axes in the up spin, and is 89% O p and 9% Xe p. Its inverse masses along x, y and z are 0.10, 0.02 and 0.01 per electron mass.
The conduction bottom lies at k = (0.000, 0.000, 0.000) in the calculated cell's axes in the up spin, and is 98% Ti d. Its inverse masses along x, y and z are 0.94, 0.67 and 0.00 per electron mass.
The net moment's size is 8.00 μB for the 40 atoms, with O 0.00 to 0.87 in the atoms' spheres.
The relaxation and the bands in r²SCAN+rVV10 took 6962 s on 16 CPU cores (AMD EPYC).
The density of states per eV and atom, smeared by 0.1 eV, against the energy in eV from the valence top. An orbital's share counts only what lies in the atoms' spheres. Energies with no states are left out. Columns: total, O p, Ti d, Xe p, up, down.
-7.2: 0.10 0.08 0.00 0.00 0.10 0.00
-7.0: 0.86 0.69 0.00 0.00 0.86 0.00
-6.8: 0.49 0.40 0.00 0.00 0.49 0.00
-6.6: 0.06 0.05 0.00 0.00 0.06 0.00
-6.4: 0.01 0.00 0.00 0.00 0.00 0.00
-6.2: 0.06 0.03 0.01 0.00 0.03 0.03
-6.0: 0.22 0.13 0.02 0.00 0.08 0.14
-5.8: 0.65 0.43 0.04 0.00 0.16 0.49
-5.6: 0.44 0.27 0.04 0.00 0.17 0.28
-5.4: 0.40 0.21 0.05 0.00 0.20 0.20
-5.2: 0.48 0.25 0.07 0.00 0.24 0.24
-5.0: 0.70 0.37 0.12 0.00 0.35 0.35
-4.8: 0.47 0.26 0.08 0.00 0.21 0.26
-4.6: 1.04 0.70 0.07 0.00 0.21 0.83
-4.4: 0.66 0.43 0.06 0.00 0.17 0.49
-4.2: 0.37 0.22 0.08 0.00 0.18 0.19
-4.0: 0.49 0.29 0.09 0.00 0.25 0.24
-3.8: 0.60 0.35 0.09 0.00 0.30 0.30
-3.6: 0.55 0.33 0.06 0.00 0.27 0.27
-3.4: 0.64 0.39 0.06 0.00 0.32 0.32
-3.2: 0.54 0.33 0.05 0.00 0.27 0.27
-3.0: 0.39 0.25 0.04 0.00 0.20 0.20
-2.8: 0.68 0.43 0.07 0.00 0.34 0.34
-2.6: 0.91 0.58 0.08 0.01 0.46 0.45
-2.4: 0.61 0.40 0.05 0.01 0.31 0.31
-2.2: 0.70 0.46 0.05 0.02 0.35 0.35
-2.0: 0.85 0.53 0.04 0.06 0.43 0.42
-1.8: 1.32 0.47 0.03 0.43 0.68 0.64
-1.6: 1.07 0.29 0.02 0.44 0.52 0.55
-1.4: 0.77 0.10 0.01 0.42 0.39 0.37
-1.2: 1.05 0.05 0.00 0.68 0.53 0.51
-1.0: 1.43 0.04 0.00 0.97 0.71 0.72
-0.8: 1.15 0.02 0.00 0.81 0.56 0.60
-0.6: 0.25 0.00 0.00 0.18 0.11 0.14
-0.4: 0.02 0.01 0.00 0.00 0.02 0.00
-0.2: 0.46 0.36 0.00 0.01 0.46 0.00
0.0: 0.50 0.39 0.00 0.02 0.50 0.00
0.2: 0.02 0.02 0.00 0.00 0.02 0.00
2.2: 0.03 0.00 0.02 0.00 0.02 0.02
2.4: 0.27 0.01 0.21 0.00 0.13 0.13
2.6: 0.44 0.02 0.35 0.00 0.22 0.22
2.8: 0.63 0.04 0.49 0.00 0.31 0.32
3.0: 1.14 0.14 0.82 0.00 0.52 0.61
3.2: 1.43 0.51 0.65 0.00 0.44 0.99
3.4: 0.89 0.32 0.41 0.00 0.28 0.61
3.6: 0.42 0.07 0.29 0.00 0.21 0.22
3.8: 0.44 0.07 0.31 0.00 0.22 0.22
4.0: 0.55 0.09 0.39 0.00 0.28 0.28
4.2: 0.52 0.09 0.37 0.00 0.26 0.26
4.4: 0.19 0.03 0.13 0.00 0.09 0.09
4.6: 0.20 0.02 0.14 0.00 0.10 0.10
4.8: 0.19 0.02 0.14 0.00 0.10 0.10
5.0: 0.26 0.03 0.19 0.00 0.13 0.13
5.2: 0.29 0.03 0.20 0.00 0.15 0.15
5.4: 0.25 0.04 0.17 0.00 0.12 0.12
5.6: 0.28 0.05 0.19 0.00 0.14 0.14
5.8: 0.52 0.09 0.35 0.00 0.26 0.26
6.0: 0.61 0.12 0.41 0.00 0.30 0.30
6.2: 0.48 0.10 0.32 0.00 0.24 0.24
6.4: 0.54 0.12 0.35 0.00 0.27 0.27
6.6: 0.32 0.07 0.19 0.00 0.16 0.16
6.8: 0.11 0.02 0.06 0.00 0.05 0.05

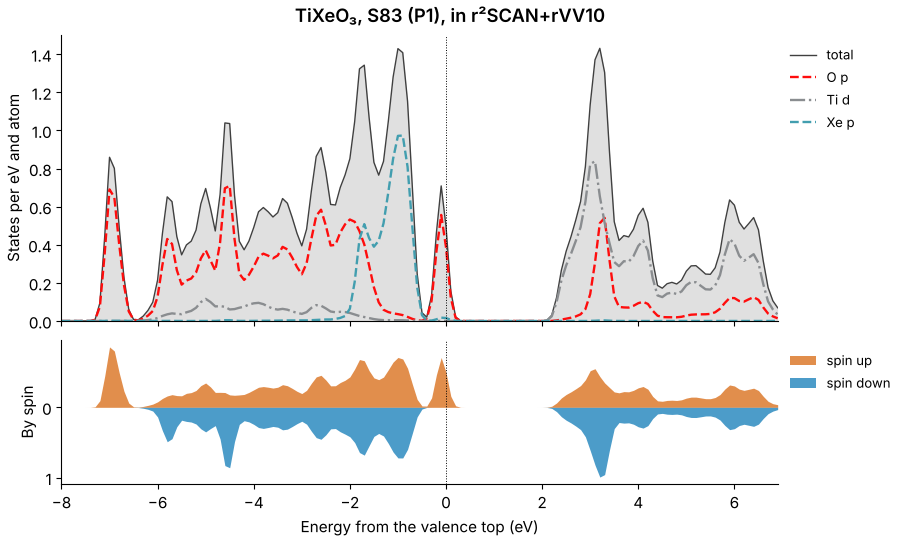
Density of states of S83, smeared by 0.1 eV. The gap on the k-mesh is 2.32 eV. The valence top has most weight on O p, and the conduction bottom on Ti d. No bands along a path were calculated for this cell of 40 atoms.
